# The electronic structure of Na5SbO, state by state

The nominal charges in Na5SbO are Na +1, Sb -3 and O -2. A search with a learned interatomic potential found its low states, of which a few were chosen to stand for the rest. The states were relaxed in DFT (VASP 6.6.1, r²SCAN+rVV10, PAW, a cutoff of 600 eV, no spin-orbit coupling and no U), keeping their symmetry. They were picked by the potential's energies, as the lowest states of the close polymorphs and of some unlike ones, so some low states are left out. The relaxations used a coarser k-mesh than the final energies and bands. A structure is given by its space group, its conventional cell in Å and degrees, and one atom of each site, with its Wyckoff position and fractional coordinates. Wave vectors and meshes refer to the primitive cell that was calculated, which isn't always the one printed. An atom's neighbours are those within 1.2 times the distance of its nearest, with each distance scaled by the two atoms' covalent radii, and any within the sum of those radii.

S1, an ordered state, has 28 atoms in the cell that was calculated.
Its relaxation, from the learned potential's structure, with the volume in Å³/atom, the pressure in GPa, the largest force in eV/Å and the energy in meV/atom above the last step's:
21.408 -0.16 0.035 +0.37
20.983 +0.40 0.037 +0.43
21.221 +0.08 0.007 0.00
Relaxed:
Pnma; a 5.921, b 6.313, c 15.894, α 90.0, β 90.0, γ 90.0
Na 8d 0.017 0.473 0.756
Na 8d 0.189 0.993 0.077
Na 4c 0.407 0.250 0.906
Sb 4c 0.215 0.250 0.401
O 4c 0.245 0.250 0.680
Na has 4 Sb/O at 2.28–3.56 Å.
By those neighbours, the Na polyhedra share corners, edges and faces with one another and form a three-dimensional network. All the bonds between cations and anions together form a three-dimensional network.

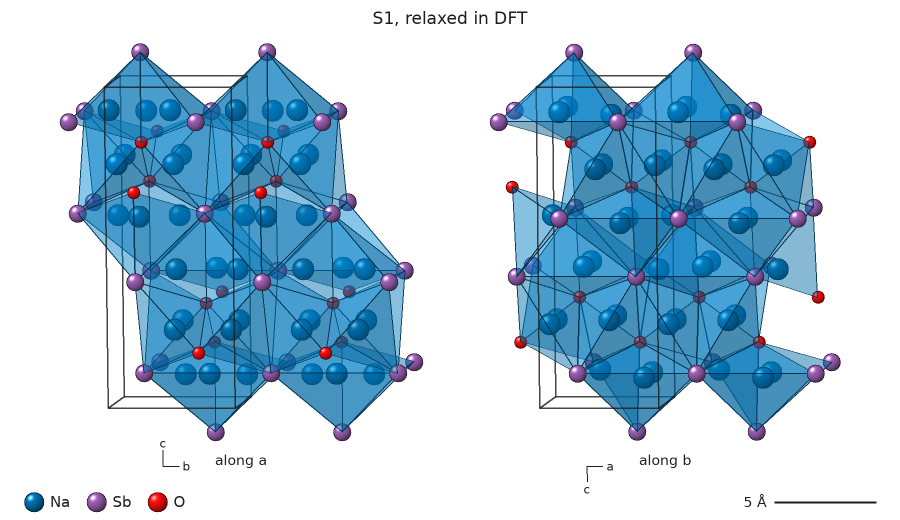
S1, relaxed in DFT, seen along a (left) and along b (right), with its conventional cell outlined. Polyhedra are drawn round Na.

Volume 21.22 Å³/atom. Energy 0.0 meV/atom above DFT's lowest, where the learned potential had 0.0 above its own lowest of these.
On the final k-mesh, 4×4×2, the largest force is 0.021 eV/Å.
The gap is 1.37 eV, and direct.
The valence top lies at Γ, and is 73% Sb p and 22% O p. Its inverse masses along x, y and z are 0.36, -0.06 and 4.01 per electron mass.
The conduction bottom lies at Γ, and is 48% Na s, 44% Sb s and 6% O s. Its inverse masses along x, y and z are 6.60, 5.45 and 5.53 per electron mass.
The relaxation and the bands in r²SCAN+rVV10 took 18.95 CPU core-hours.
In our DFT code, on that code's own k-mesh, r²SCAN without rVV10 gives a gap of 1.38 eV and the hybrid with 17.3% exact exchange 2.12 eV. That share is 1/ε∞, with ε∞ = 5.78 from r²SCAN's linear response for this state. Adding the shift gives 2.10 eV.
The r²SCAN and hybrid runs together took 0.24 CPU core-hours.
The bands nearest the valence top, in eV from it:
Γ: -0.66 -0.59 -0.49 -0.22 -0.20 -0.16 -0.03 0.00 1.37 1.96 2.10 2.42 2.95 3.19 3.23 3.29
X: -0.65 -0.65 -0.60 -0.60 -0.49 -0.49 -0.18 -0.18 2.42 2.42 2.62 2.62 3.71 3.71 3.85 3.85
S: -0.63 -0.63 -0.63 -0.63 -0.30 -0.30 -0.30 -0.30 2.91 2.91 2.91 2.91 3.99 3.99 3.99 3.99
Y: -0.53 -0.53 -0.51 -0.51 -0.34 -0.34 -0.18 -0.18 2.44 2.44 2.70 2.70 3.77 3.77 4.01 4.01
Z: -0.56 -0.56 -0.52 -0.52 -0.19 -0.19 -0.10 -0.10 1.92 1.92 2.10 2.10 2.74 2.74 3.62 3.62
U: -0.65 -0.65 -0.50 -0.50 -0.44 -0.44 -0.31 -0.31 2.47 2.47 2.49 2.49 3.84 3.84 4.05 4.05
R: -0.62 -0.62 -0.62 -0.62 -0.33 -0.33 -0.33 -0.33 3.12 3.12 3.12 3.12 3.58 3.58 3.58 3.58
T: -0.51 -0.51 -0.47 -0.47 -0.34 -0.34 -0.17 -0.17 2.52 2.52 2.59 2.59 3.79 3.79 3.99 3.99
0.2 of the way from Γ to X: -0.68 -0.66 -0.46 -0.24 -0.24 -0.23 -0.19 -0.02 1.62 2.07 2.25 2.55 2.88 3.24 3.25 3.36
0.4 of the way from Γ to X: -0.78 -0.65 -0.63 -0.38 -0.30 -0.28 -0.25 -0.07 2.10 2.34 2.48 2.67 2.98 3.27 3.48 3.52
0.6 of the way from Γ to X: -0.88 -0.77 -0.64 -0.38 -0.34 -0.31 -0.29 -0.15 2.44 2.47 2.61 2.61 3.21 3.47 3.56 3.94
0.8 of the way from Γ to X: -0.76 -0.72 -0.63 -0.46 -0.44 -0.43 -0.22 -0.18 2.46 2.47 2.49 2.75 3.42 3.60 3.82 4.03
0.2 of the way from X to S: -0.66 -0.66 -0.59 -0.59 -0.48 -0.48 -0.19 -0.19 2.51 2.51 2.71 2.71 3.67 3.67 3.75 3.75
0.4 of the way from X to S: -0.64 -0.64 -0.59 -0.59 -0.43 -0.43 -0.23 -0.23 2.73 2.73 2.89 2.89 3.48 3.48 3.89 3.89
0.6 of the way from X to S: -0.65 -0.65 -0.57 -0.57 -0.38 -0.38 -0.26 -0.26 2.87 2.87 2.97 2.97 3.62 3.62 4.06 4.06
0.8 of the way from X to S: -0.66 -0.66 -0.58 -0.58 -0.33 -0.33 -0.28 -0.28 2.86 2.86 3.00 3.00 3.84 3.84 4.08 4.08
0.2 of the way from S to Y: -0.68 -0.68 -0.54 -0.54 -0.34 -0.34 -0.28 -0.28 2.88 2.88 3.06 3.06 3.92 3.92 4.04 4.04
0.4 of the way from S to Y: -0.68 -0.68 -0.47 -0.47 -0.35 -0.35 -0.30 -0.30 2.98 2.98 3.26 3.26 3.61 3.61 3.92 3.92
0.6 of the way from S to Y: -0.61 -0.61 -0.47 -0.47 -0.35 -0.35 -0.28 -0.28 3.02 3.02 3.27 3.27 3.29 3.29 3.65 3.65
0.8 of the way from S to Y: -0.54 -0.54 -0.49 -0.49 -0.36 -0.36 -0.21 -0.21 2.61 2.61 2.87 2.87 3.58 3.58 3.85 3.85
0.2 of the way from Y to Γ: -0.64 -0.56 -0.45 -0.44 -0.40 -0.26 -0.24 -0.11 2.42 2.44 2.61 2.74 3.54 3.78 3.95 3.96
0.4 of the way from Y to Γ: -0.71 -0.58 -0.45 -0.43 -0.35 -0.27 -0.17 -0.05 2.27 2.41 2.47 2.71 3.17 3.64 3.71 3.79
0.6 of the way from Y to Γ: -0.60 -0.59 -0.49 -0.48 -0.28 -0.26 -0.09 -0.01 1.93 2.30 2.30 2.61 2.99 3.28 3.52 3.52
0.8 of the way from Y to Γ: -0.59 -0.59 -0.49 -0.32 -0.23 -0.22 -0.05 0.00 1.55 2.06 2.15 2.48 3.03 3.10 3.30 3.35
0.2 of the way from Γ to Z: -0.66 -0.59 -0.50 -0.22 -0.20 -0.17 -0.04 -0.03 1.40 1.96 2.10 2.39 2.92 3.07 3.33 3.35
0.4 of the way from Γ to Z: -0.67 -0.58 -0.51 -0.21 -0.20 -0.17 -0.10 -0.05 1.49 1.98 2.10 2.33 2.85 2.94 3.42 3.47
0.6 of the way from Γ to Z: -0.69 -0.57 -0.52 -0.26 -0.21 -0.17 -0.14 -0.06 1.62 2.00 2.11 2.23 2.78 2.84 3.51 3.57
0.8 of the way from Γ to Z: -0.66 -0.56 -0.54 -0.38 -0.20 -0.18 -0.13 -0.08 1.77 2.01 2.11 2.12 2.74 2.77 3.58 3.62
0.2 of the way from Z to U: -0.71 -0.71 -0.53 -0.53 -0.21 -0.21 -0.10 -0.10 2.06 2.06 2.22 2.22 2.82 2.82 3.56 3.56
0.4 of the way from Z to U: -0.72 -0.72 -0.61 -0.61 -0.27 -0.27 -0.10 -0.10 2.27 2.27 2.50 2.50 3.17 3.17 3.42 3.42
0.6 of the way from Z to U: -0.71 -0.71 -0.61 -0.61 -0.36 -0.36 -0.13 -0.13 2.30 2.30 2.77 2.77 3.36 3.36 3.70 3.70
0.8 of the way from Z to U: -0.68 -0.68 -0.53 -0.53 -0.45 -0.45 -0.22 -0.22 2.34 2.34 2.68 2.68 3.62 3.62 4.02 4.02
0.2 of the way from U to R: -0.66 -0.66 -0.53 -0.53 -0.40 -0.40 -0.31 -0.31 2.56 2.56 2.58 2.58 3.84 3.84 3.95 3.95
0.4 of the way from U to R: -0.67 -0.67 -0.55 -0.55 -0.37 -0.37 -0.32 -0.32 2.77 2.77 2.80 2.80 3.76 3.76 3.88 3.88
0.6 of the way from U to R: -0.66 -0.66 -0.56 -0.56 -0.35 -0.35 -0.34 -0.34 2.95 2.95 3.02 3.02 3.61 3.61 3.87 3.87
0.8 of the way from U to R: -0.65 -0.65 -0.58 -0.58 -0.34 -0.34 -0.34 -0.34 3.05 3.05 3.14 3.14 3.54 3.54 3.73 3.73
0.2 of the way from R to T: -0.66 -0.66 -0.55 -0.55 -0.38 -0.38 -0.29 -0.29 3.11 3.11 3.12 3.12 3.60 3.60 3.74 3.74
0.4 of the way from R to T: -0.66 -0.66 -0.54 -0.54 -0.33 -0.33 -0.28 -0.28 3.10 3.10 3.14 3.14 3.79 3.79 3.80 3.80
0.6 of the way from R to T: -0.62 -0.62 -0.56 -0.56 -0.28 -0.28 -0.24 -0.24 2.98 2.98 3.06 3.06 3.56 3.56 3.79 3.79
0.8 of the way from R to T: -0.54 -0.54 -0.53 -0.53 -0.31 -0.31 -0.18 -0.18 2.67 2.67 2.75 2.75 3.61 3.61 4.01 4.01
0.2 of the way from T to Z: -0.53 -0.53 -0.49 -0.49 -0.31 -0.31 -0.15 -0.15 2.48 2.48 2.60 2.60 3.65 3.65 3.96 3.96
0.4 of the way from T to Z: -0.55 -0.55 -0.52 -0.52 -0.24 -0.24 -0.12 -0.12 2.37 2.37 2.55 2.55 3.30 3.30 3.89 3.89
0.6 of the way from T to Z: -0.55 -0.55 -0.54 -0.54 -0.18 -0.18 -0.12 -0.12 2.20 2.20 2.40 2.40 2.96 2.96 3.76 3.76
0.8 of the way from T to Z: -0.55 -0.55 -0.53 -0.53 -0.17 -0.17 -0.11 -0.11 2.01 2.01 2.19 2.19 2.78 2.78 3.65 3.65
0.2 of the way from X to U: -0.65 -0.65 -0.59 -0.59 -0.49 -0.49 -0.19 -0.19 2.42 2.42 2.61 2.61 3.71 3.71 3.87 3.87
0.4 of the way from X to U: -0.65 -0.65 -0.56 -0.56 -0.49 -0.49 -0.21 -0.21 2.42 2.42 2.59 2.59 3.74 3.74 3.92 3.92
0.6 of the way from X to U: -0.65 -0.65 -0.51 -0.51 -0.49 -0.49 -0.25 -0.25 2.44 2.44 2.55 2.55 3.79 3.79 3.98 3.98
0.8 of the way from X to U: -0.65 -0.65 -0.50 -0.50 -0.46 -0.46 -0.28 -0.28 2.45 2.45 2.52 2.52 3.82 3.82 4.03 4.03
0.2 of the way from Y to T: -0.52 -0.52 -0.51 -0.51 -0.34 -0.34 -0.18 -0.18 2.45 2.45 2.70 2.70 3.77 3.77 4.01 4.01
0.4 of the way from Y to T: -0.52 -0.52 -0.49 -0.49 -0.34 -0.34 -0.18 -0.18 2.46 2.46 2.67 2.67 3.77 3.77 4.01 4.01
0.6 of the way from Y to T: -0.51 -0.51 -0.48 -0.48 -0.34 -0.34 -0.17 -0.17 2.48 2.48 2.64 2.64 3.78 3.78 4.00 4.00
0.8 of the way from Y to T: -0.51 -0.51 -0.47 -0.47 -0.34 -0.34 -0.17 -0.17 2.51 2.51 2.61 2.61 3.79 3.79 4.00 4.00
0.2 of the way from S to R: -0.63 -0.63 -0.63 -0.63 -0.30 -0.30 -0.30 -0.30 2.93 2.93 2.93 2.93 3.95 3.95 3.95 3.95
0.4 of the way from S to R: -0.62 -0.62 -0.62 -0.62 -0.31 -0.31 -0.31 -0.31 2.97 2.97 2.97 2.97 3.85 3.85 3.85 3.85
0.6 of the way from S to R: -0.62 -0.62 -0.62 -0.62 -0.32 -0.32 -0.32 -0.32 3.03 3.03 3.03 3.03 3.73 3.73 3.73 3.73
0.8 of the way from S to R: -0.62 -0.62 -0.62 -0.62 -0.33 -0.33 -0.33 -0.33 3.09 3.09 3.09 3.09 3.62 3.62 3.62 3.62
The density of states per eV and atom, smeared by 0.1 eV, against the energy in eV from the valence top. An orbital's share counts only what lies in the atoms' spheres. Energies with no states are left out. Columns: total, O p, Na s, Na p, Sb s, Sb p.
-8.0: 0.07 0.00 0.00 0.00 0.04 0.00
-7.8: 0.63 0.00 0.00 0.00 0.32 0.00
-7.6: 0.69 0.00 0.00 0.00 0.35 0.00
-7.4: 0.04 0.00 0.00 0.00 0.02 0.00
-2.4: 0.07 0.02 0.00 0.00 0.00 0.01
-2.2: 0.49 0.15 0.03 0.01 0.00 0.04
-2.0: 1.05 0.38 0.06 0.02 0.00 0.07
-1.8: 0.96 0.40 0.05 0.02 0.00 0.05
-1.6: 0.86 0.38 0.03 0.02 0.00 0.05
-1.4: 0.75 0.38 0.02 0.02 0.00 0.03
-1.2: 0.47 0.20 0.01 0.01 0.00 0.04
-1.0: 0.87 0.32 0.01 0.02 0.00 0.10
-0.8: 0.52 0.13 0.01 0.01 0.00 0.09
-0.6: 0.78 0.11 0.01 0.02 0.00 0.19
-0.4: 0.80 0.07 0.01 0.02 0.00 0.23
-0.2: 0.76 0.04 0.00 0.02 0.00 0.24
0.0: 0.16 0.01 0.00 0.00 0.00 0.05
1.4: 0.01 0.00 0.00 0.00 0.00 0.00
1.8: 0.01 0.00 0.00 0.00 0.00 0.00
2.0: 0.05 0.00 0.00 0.00 0.00 0.00
2.2: 0.10 0.00 0.01 0.00 0.01 0.00
2.4: 0.22 0.01 0.02 0.01 0.01 0.01
2.6: 0.21 0.01 0.02 0.01 0.01 0.01
2.8: 0.28 0.01 0.02 0.01 0.01 0.01
3.0: 0.41 0.01 0.03 0.02 0.01 0.02
3.2: 0.31 0.01 0.02 0.01 0.01 0.02
3.4: 0.34 0.01 0.02 0.01 0.01 0.02
3.6: 0.40 0.01 0.03 0.02 0.01 0.02
3.8: 0.46 0.01 0.03 0.02 0.01 0.03
4.0: 0.30 0.01 0.02 0.01 0.00 0.02
4.2: 0.27 0.01 0.02 0.01 0.00 0.01
4.4: 0.41 0.01 0.03 0.02 0.00 0.02
4.6: 0.39 0.01 0.03 0.02 0.00 0.02
4.8: 0.40 0.01 0.03 0.02 0.00 0.02
5.0: 0.45 0.02 0.04 0.02 0.00 0.02
5.2: 0.36 0.01 0.03 0.02 0.00 0.02
5.4: 0.40 0.01 0.03 0.02 0.00 0.03
5.6: 0.32 0.01 0.02 0.02 0.00 0.02
5.8: 0.26 0.01 0.02 0.01 0.00 0.01
6.0: 0.32 0.01 0.03 0.02 0.01 0.01
6.2: 0.48 0.01 0.03 0.03 0.01 0.01
6.4: 0.52 0.01 0.03 0.04 0.01 0.01
6.6: 0.50 0.01 0.03 0.03 0.01 0.02
6.8: 0.51 0.01 0.03 0.03 0.01 0.02
7.0: 0.54 0.01 0.03 0.03 0.01 0.02
7.2: 0.56 0.01 0.03 0.04 0.01 0.02
7.4: 0.41 0.01 0.02 0.03 0.00 0.02
7.6: 0.30 0.01 0.02 0.02 0.00 0.01
7.8: 0.37 0.01 0.03 0.03 0.00 0.03
8.0: 0.40 0.01 0.02 0.03 0.00 0.02
8.2: 0.56 0.01 0.03 0.05 0.01 0.03
8.4: 0.52 0.01 0.03 0.04 0.01 0.03
8.6: 0.53 0.01 0.03 0.04 0.00 0.03
8.8: 0.66 0.02 0.04 0.05 0.00 0.03
9.0: 0.59 0.02 0.03 0.05 0.00 0.03
9.2: 0.62 0.01 0.03 0.05 0.00 0.03
9.4: 0.55 0.01 0.02 0.04 0.00 0.02
9.6: 0.46 0.01 0.02 0.04 0.00 0.02
9.8: 0.44 0.01 0.02 0.04 0.00 0.02
10.0: 0.54 0.01 0.03 0.04 0.00 0.03
10.2: 0.56 0.01 0.03 0.04 0.00 0.03
10.4: 0.51 0.01 0.02 0.04 0.00 0.02
10.6: 0.53 0.01 0.03 0.04 0.00 0.02
10.8: 0.54 0.01 0.03 0.05 0.00 0.02
11.0: 0.42 0.01 0.02 0.04 0.00 0.02
11.2: 0.50 0.01 0.02 0.04 0.00 0.03
11.4: 0.61 0.01 0.02 0.04 0.00 0.02
11.6: 0.66 0.01 0.03 0.05 0.00 0.02
11.8: 0.56 0.01 0.03 0.04 0.00 0.02
12.0: 0.55 0.01 0.02 0.04 0.00 0.02

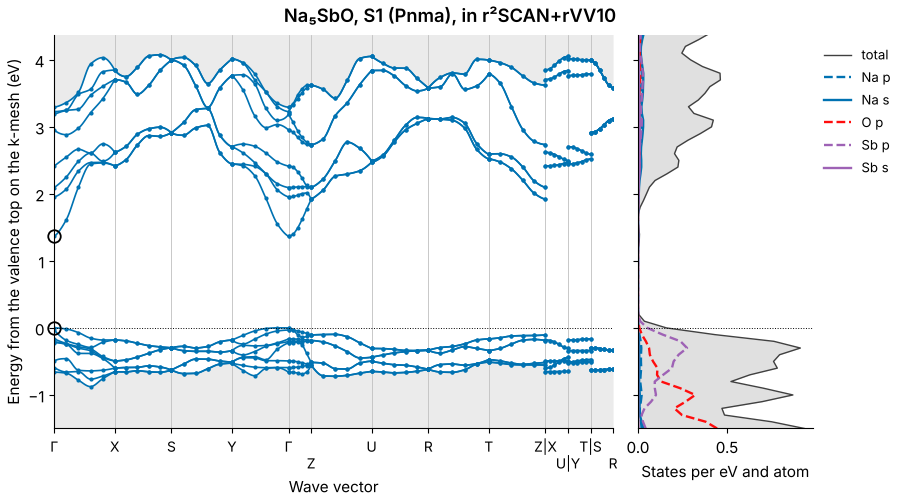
Bands and density of states of S1, in its cell of 28 atoms. The gap is 1.37 eV and direct. The valence top lies at Γ with most weight on Sb p, and the conduction bottom at Γ with most on Na s. Dots are calculated levels and lines join them in order of energy; only 16 bands round the valence top were kept, and any others lie in the grey areas. Rings mark the band edges.

S114, an ordered state, has 28 atoms in the cell that was calculated.
Relaxed:
P1; a 5.942, b 5.953, c 17.087, α 80.0, β 80.5, γ 89.8
Na 0.747 0.686 0.724
Na 0.711 0.189 0.732
Na 0.250 0.421 0.235
Na 0.251 0.919 0.234
Na 0.082 0.260 0.057
Na 0.924 0.205 0.571
Na 0.426 0.608 0.888
Na 0.403 0.106 0.644
Na 0.429 0.080 0.408
Na 0.415 0.083 0.887
Na 0.907 0.076 0.404
Na 0.583 0.257 0.059
Na 0.574 0.412 0.506
Na 0.841 0.749 0.566
Na 0.347 0.771 0.564
Na 0.870 0.806 0.962
Na 0.284 0.594 0.722
Na 0.090 0.950 0.783
Na 0.793 0.714 0.146
Na 0.707 0.631 0.328
Sb 0.331 0.757 0.061
Sb 0.920 0.352 0.878
Sb 0.751 0.173 0.232
Sb 0.161 0.579 0.414
O 0.629 0.041 0.516
O 0.056 0.905 0.654
O 0.586 0.464 0.637
O 0.461 0.892 0.777
Na has 3 or 4 Sb/O at 2.21–3.43 Å (uncounted ones from 2.95).
By those neighbours, the Na polyhedra share corners and edges with one another and form a three-dimensional network. All the bonds between cations and anions together form a three-dimensional network.
Volume 20.96 Å³/atom. Energy +28.3 meV/atom above DFT's lowest, where the learned potential had +25.9 above its own lowest of these.
On the final k-mesh, 4×4×2, the largest force is 0.037 eV/Å.
The gap is 1.19 eV, and direct.
The valence top lies at Γ, and is 93% Sb p, 4% O p and 3% Na p. Its inverse masses along x, y and z are 1.52, 1.55 and 0.04 per electron mass.
The conduction bottom lies at Γ, and is 51% Na s, 41% Sb s and 6% O s. Its inverse masses along x, y and z are 6.40, 6.39 and 5.63 per electron mass.
The relaxation and the bands in r²SCAN+rVV10 took 18.72 CPU core-hours.
In our DFT code, on that code's own k-mesh, r²SCAN without rVV10 gives a gap of 1.20 eV and the hybrid with 17.3% exact exchange 1.91 eV. That share is 1/ε∞, with ε∞ = 5.78 from r²SCAN's linear response for S1, since this one's own ε∞ wasn't calculated. Adding the shift gives 1.89 eV.
The r²SCAN and hybrid runs together took 0.48 CPU core-hours.

S12, an ordered state, has 28 atoms in the cell that was calculated.
Its relaxation, from the learned potential's structure, with the volume in Å³/atom, the pressure in GPa, the largest force in eV/Å and the energy in meV/atom above the last step's:
21.457 -0.14 0.043 +0.34
21.031 +0.41 0.049 +0.46
21.263 +0.07 0.013 0.00
Relaxed:
Ima2; a 6.269, b 31.881, c 5.958, α 90.0, β 90.0, γ 90.0
Na 4a 0.500 0.000 0.080
Na 8c 0.026 0.253 0.130
Na 8c 0.494 0.164 0.426
Na 8c 0.509 0.413 0.297
Na 4b 0.750 0.079 0.206
Na 4b 0.250 0.328 0.523
Na 4a 0.000 0.000 0.629
Sb 4b 0.250 0.076 0.336
Sb 4b 0.750 0.325 0.399
O 4b 0.250 0.215 0.359
O 4b 0.750 0.465 0.371
Na has 3 or 4 Sb/O at 2.27–3.58 Å (uncounted ones from 3.62).
By those neighbours, the Na polyhedra share corners, edges and faces with one another and form a three-dimensional network. All the bonds between cations and anions together form a three-dimensional network.

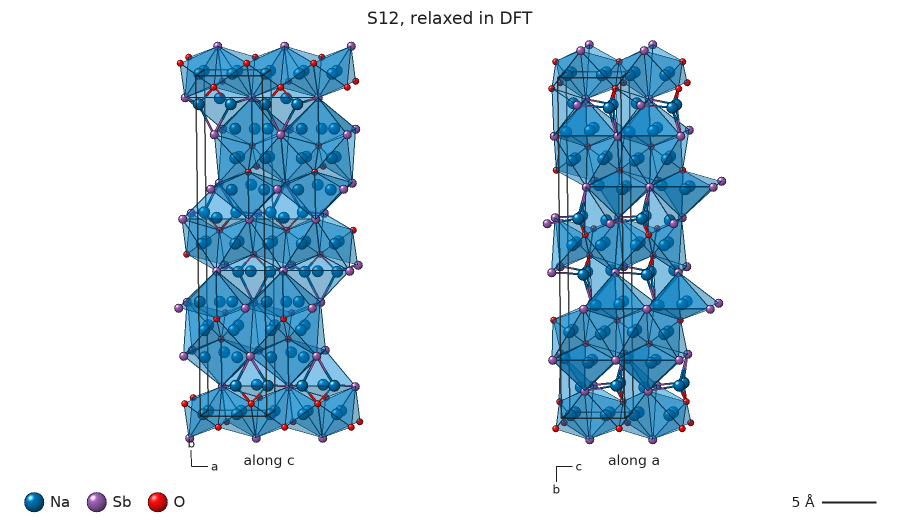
S12, relaxed in DFT, seen along c (left) and along a (right), with its conventional cell outlined. Polyhedra are drawn round Na where four to nine neighbours enclose it.

Volume 21.26 Å³/atom. Energy +4.1 meV/atom above DFT's lowest, where the learned potential had +3.7 above its own lowest of these.
On the final k-mesh, 4×4×2, the largest force is 0.023 eV/Å.
The gap is 1.36 eV, and direct.
The valence top lies at Γ, and is 74% Sb p and 22% O p. Its inverse masses along x, y and z are 0.15, 4.23 and 0.24 per electron mass.
The conduction bottom lies at Γ, and is 48% Na s, 44% Sb s and 5% O s. Its inverse masses along x, y and z are 5.82, 5.64 and 6.21 per electron mass.
The relaxation and the bands in r²SCAN+rVV10 took 16.95 CPU core-hours.
In our DFT code, on that code's own k-mesh, r²SCAN without rVV10 gives a gap of 1.38 eV and the hybrid with 17.3% exact exchange 2.11 eV. That share is 1/ε∞, with ε∞ = 5.78 from r²SCAN's linear response for S1, since this one's own ε∞ wasn't calculated. Adding the shift gives 2.09 eV.
The r²SCAN and hybrid runs together took 1.02 CPU core-hours.
The bands nearest the valence top, in eV from it:
Γ: -0.63 -0.60 -0.49 -0.23 -0.16 -0.13 -0.05 0.00 1.36 2.07 2.10 2.45 2.64 2.91 3.35 3.71
X: -0.55 -0.55 -0.54 -0.52 -0.19 -0.15 -0.12 -0.06 1.89 1.94 2.03 2.10 2.96 3.01 3.29 3.32
F_0: -0.58 -0.53 -0.41 -0.39 -0.39 -0.35 -0.27 -0.14 2.40 2.56 2.62 2.76 3.44 3.55 3.90 4.04
SIGMA_0: -0.58 -0.53 -0.41 -0.39 -0.39 -0.35 -0.27 -0.14 2.40 2.56 2.62 2.76 3.44 3.55 3.90 4.04
LAMBDA_0: -0.69 -0.60 -0.54 -0.52 -0.44 -0.43 -0.27 -0.17 2.39 2.52 2.54 2.73 3.62 3.72 4.13 4.26
G_0: -0.69 -0.60 -0.54 -0.52 -0.44 -0.43 -0.27 -0.17 2.39 2.52 2.54 2.73 3.62 3.72 4.13 4.26
R: -0.63 -0.63 -0.58 -0.58 -0.32 -0.32 -0.28 -0.28 2.92 2.92 3.29 3.29 3.41 3.41 4.08 4.08
W: -0.63 -0.63 -0.58 -0.58 -0.31 -0.31 -0.28 -0.28 2.95 2.95 3.15 3.15 3.58 3.58 3.96 3.96
S: -0.69 -0.59 -0.55 -0.52 -0.43 -0.41 -0.30 -0.17 2.39 2.50 2.57 2.71 3.64 3.75 4.09 4.25
T: -0.57 -0.53 -0.41 -0.40 -0.37 -0.35 -0.28 -0.15 2.41 2.54 2.66 2.73 3.47 3.54 3.89 4.03
0.5 of the way from Γ to X: -0.65 -0.59 -0.51 -0.21 -0.21 -0.14 -0.11 -0.06 1.55 2.00 2.11 2.31 2.75 3.03 3.23 3.59
0.5 of the way from X to F_0: -0.60 -0.56 -0.53 -0.52 -0.23 -0.18 -0.13 -0.07 2.22 2.37 2.45 2.56 2.96 3.18 3.59 3.66
0.5 of the way from SIGMA_0 to Γ: -0.76 -0.59 -0.46 -0.36 -0.28 -0.26 -0.16 -0.09 2.22 2.44 2.46 2.67 3.13 3.18 3.29 3.78
0.5 of the way from Γ to LAMBDA_0: -0.74 -0.74 -0.61 -0.37 -0.36 -0.30 -0.25 -0.09 2.28 2.39 2.50 2.78 3.28 3.40 3.57 3.90
0.5 of the way from G_0 to X: -0.69 -0.69 -0.59 -0.53 -0.32 -0.26 -0.12 -0.11 2.26 2.35 2.56 2.62 3.19 3.34 3.72 3.98
0.5 of the way from Γ to R: -0.82 -0.66 -0.63 -0.37 -0.31 -0.29 -0.18 -0.17 2.75 3.01 3.12 3.15 3.29 3.46 3.58 3.58
0.5 of the way from R to W: -0.63 -0.63 -0.58 -0.58 -0.32 -0.32 -0.28 -0.28 2.93 2.93 3.21 3.21 3.50 3.50 4.02 4.02
0.5 of the way from W to S: -0.64 -0.61 -0.54 -0.46 -0.41 -0.35 -0.29 -0.28 2.87 2.90 3.01 3.16 3.27 3.67 3.80 4.09
0.5 of the way from S to Γ: -0.74 -0.69 -0.62 -0.40 -0.35 -0.26 -0.25 -0.08 2.25 2.40 2.49 2.76 3.28 3.33 3.58 3.91
0.5 of the way from Γ to T: -0.70 -0.59 -0.47 -0.40 -0.26 -0.24 -0.15 -0.08 2.19 2.43 2.45 2.65 3.07 3.17 3.31 3.80
0.5 of the way from T to W: -0.64 -0.60 -0.54 -0.46 -0.36 -0.34 -0.27 -0.25 3.02 3.09 3.12 3.21 3.53 3.57 3.73 3.93
The density of states per eV and atom, smeared by 0.1 eV, against the energy in eV from the valence top. An orbital's share counts only what lies in the atoms' spheres. Energies with no states are left out. Columns: total, O p, Na s, Sb s, Sb p.
-8.0: 0.07 0.00 0.00 0.03 0.00
-7.8: 0.61 0.00 0.00 0.31 0.00
-7.6: 0.71 0.00 0.00 0.36 0.00
-7.4: 0.04 0.00 0.00 0.02 0.00
-2.4: 0.05 0.01 0.00 0.00 0.00
-2.2: 0.39 0.11 0.02 0.00 0.03
-2.0: 1.01 0.34 0.06 0.00 0.07
-1.8: 0.96 0.39 0.05 0.00 0.06
-1.6: 0.84 0.37 0.03 0.00 0.04
-1.4: 0.92 0.46 0.03 0.00 0.04
-1.2: 0.43 0.20 0.01 0.00 0.03
-1.0: 0.84 0.31 0.01 0.00 0.10
-0.8: 0.54 0.15 0.01 0.00 0.09
-0.6: 0.78 0.12 0.01 0.00 0.19
-0.4: 0.86 0.08 0.01 0.00 0.24
-0.2: 0.79 0.05 0.01 0.00 0.24
0.0: 0.16 0.01 0.00 0.00 0.05
1.4: 0.01 0.00 0.00 0.00 0.00
1.8: 0.01 0.00 0.00 0.00 0.00
2.0: 0.04 0.00 0.00 0.00 0.00
2.2: 0.10 0.00 0.01 0.01 0.00
2.4: 0.21 0.01 0.02 0.01 0.01
2.6: 0.21 0.01 0.02 0.01 0.01
2.8: 0.25 0.01 0.02 0.01 0.01
3.0: 0.40 0.01 0.03 0.01 0.02
3.2: 0.44 0.01 0.03 0.01 0.02
3.4: 0.38 0.01 0.03 0.01 0.02
3.6: 0.37 0.01 0.03 0.00 0.02
3.8: 0.34 0.01 0.02 0.00 0.02
4.0: 0.37 0.01 0.02 0.01 0.02
4.2: 0.38 0.01 0.02 0.00 0.02
4.4: 0.37 0.01 0.03 0.00 0.02
4.6: 0.30 0.01 0.02 0.00 0.01
4.8: 0.37 0.01 0.03 0.00 0.02
5.0: 0.51 0.02 0.04 0.00 0.03
5.2: 0.33 0.01 0.02 0.00 0.02
5.4: 0.33 0.01 0.03 0.00 0.02
5.6: 0.34 0.01 0.03 0.00 0.02
5.8: 0.27 0.01 0.02 0.00 0.02
6.0: 0.26 0.01 0.02 0.00 0.01
6.2: 0.55 0.01 0.03 0.01 0.01
6.4: 0.51 0.01 0.03 0.01 0.01
6.6: 0.50 0.01 0.03 0.01 0.02
6.8: 0.53 0.01 0.03 0.01 0.02
7.0: 0.48 0.01 0.03 0.01 0.02
7.2: 0.63 0.01 0.04 0.01 0.02
7.4: 0.43 0.01 0.03 0.00 0.01
7.6: 0.33 0.01 0.02 0.00 0.02
7.8: 0.34 0.01 0.02 0.00 0.02
8.0: 0.39 0.01 0.02 0.00 0.02
8.2: 0.48 0.01 0.02 0.00 0.02

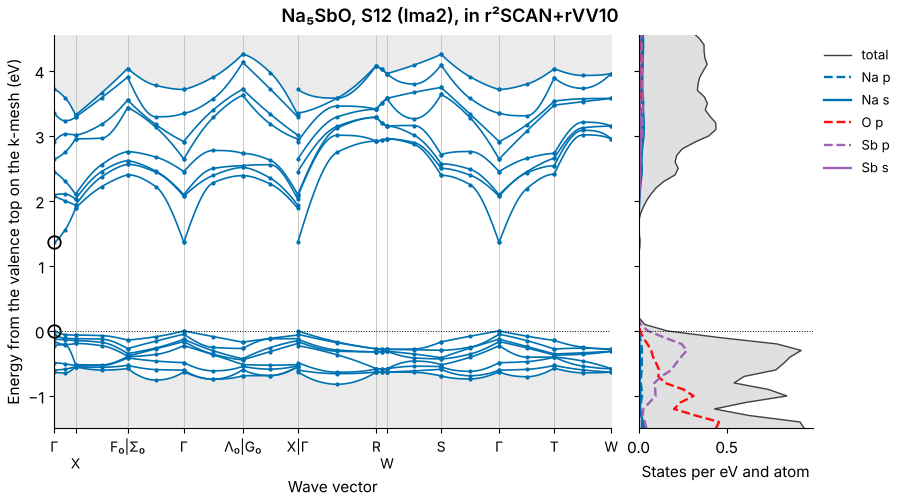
Bands and density of states of S12, in its cell of 28 atoms. The gap is 1.36 eV and direct. The valence top lies at Γ with most weight on Sb p, and the conduction bottom at Γ with most on Na s. Dots are calculated levels and lines join them in order of energy; only 16 bands round the valence top were kept, and any others lie in the grey areas. Rings mark the band edges.

S135, an ordered state, has 28 atoms in the cell that was calculated.
Relaxed:
P-1; a 8.861, b 8.986, c 9.136, α 89.9, β 67.4, γ 90.0
Na 2i 0.971 0.342 0.022
Na 2i 0.971 0.158 0.522
Na 2i 0.339 0.534 0.962
Na 2i 0.337 0.270 0.751
Na 2i 0.661 0.032 0.538
Na 2i 0.336 0.231 0.249
Na 2i 0.051 0.023 0.162
Na 2i 0.639 0.111 0.856
Na 2i 0.948 0.524 0.338
Na 2i 0.362 0.611 0.643
Sb 2i 0.308 0.573 0.318
Sb 2i 0.308 0.927 0.818
O 2i 0.825 0.965 0.667
O 2i 0.825 0.535 0.166
Na has 3 or 4 Sb/O at 2.21–3.50 Å.
By those neighbours, the Na polyhedra share corners and edges with one another and form a three-dimensional network. All the bonds between cations and anions together form a three-dimensional network.
Volume 23.98 Å³/atom. Energy +38.6 meV/atom above DFT's lowest, where the learned potential had +28.5 above its own lowest of these.
On the final k-mesh, 3×3×3, the largest force is 0.009 eV/Å.
The gap is 0.87 eV, and the smallest direct one 0.93 eV.
The valence top lies at X, and is 77% Sb p, 18% O p and 4% Na p. Its inverse masses along x, y and z are 0.33, 1.28 and 0.38 per electron mass.
The conduction bottom lies at Γ, and is 47% Na s, 41% Sb s and 6% O s. Its inverse masses along x, y and z are 5.87, 6.94 and 6.33 per electron mass.
The relaxation and the bands in r²SCAN+rVV10 took 30.03 CPU core-hours.
In our DFT code, on that code's own k-mesh, r²SCAN without rVV10 gives a gap of 0.91 eV and the hybrid with 17.3% exact exchange 1.60 eV. That share is 1/ε∞, with ε∞ = 5.78 from r²SCAN's linear response for S1, since this one's own ε∞ wasn't calculated. Adding the shift gives 1.56 eV.
The r²SCAN and hybrid runs together took 1.35 CPU core-hours.

S18, an ordered state, has 28 atoms in the cell that was calculated.
Relaxed:
Pm; a 5.933, b 12.517, c 8.534, α 90.0, β 109.7, γ 90.0
Na 2c 0.989 0.748 0.702
Na 1b 0.010 0.500 0.299
Na 2c 0.724 0.631 0.992
Na 2c 0.284 0.381 0.008
Na 2c 0.625 0.621 0.348
Na 2c 0.376 0.628 0.651
Na 2c 0.380 0.868 0.650
Na 1a 0.258 0.000 0.289
Na 2c 0.709 0.124 0.000
Na 2c 0.265 0.873 0.001
Na 2c 0.717 0.118 0.352
Sb 2c 0.138 0.749 0.299
Sb 1b 0.872 0.500 0.700
Sb 1a 0.860 0.000 0.707
O 2c 0.405 0.749 0.859
O 1b 0.598 0.500 0.140
O 1a 0.537 0.000 0.143
Na has 3 or 4 Sb/O at 2.28–3.59 Å (uncounted ones from 3.67).
By those neighbours, the Na polyhedra share corners and edges with one another and form a three-dimensional network. All the bonds between cations and anions together form a three-dimensional network.
Volume 21.31 Å³/atom. Energy +7.2 meV/atom above DFT's lowest, where the learned potential had +6.3 above its own lowest of these.
On the final k-mesh, 4×3×2, the largest force is 0.020 eV/Å.
The gap is 1.32 eV, and direct.
The valence top lies at Γ, and is 76% Sb p and 20% O p. Its inverse masses along x, y and z are 2.15, 0.50 and 2.16 per electron mass.
The conduction bottom lies at Γ, and is 49% Na s, 44% Sb s and 5% O s. Its inverse masses along x, y and z are 5.83, 6.27 and 5.98 per electron mass.
The relaxation and the bands in r²SCAN+rVV10 took 19.92 CPU core-hours.
In our DFT code, on that code's own k-mesh, r²SCAN without rVV10 gives a gap of 1.34 eV and the hybrid with 17.2% exact exchange 2.06 eV. That share is 1/ε∞, with ε∞ = 5.80 from r²SCAN's linear response for this state. Adding the shift gives 2.04 eV.
The r²SCAN and hybrid runs together took 1.77 CPU core-hours.

S2, an ordered state, has 14 atoms in the cell that was calculated.
Its relaxation, from the learned potential's structure, with the volume in Å³/atom, the pressure in GPa, the largest force in eV/Å and the energy in meV/atom above the last step's:
21.490 -0.14 0.039 +0.40
21.063 +0.41 0.037 +0.47
21.284 +0.07 0.009 0.00
Relaxed:
C2/m; a 15.880, b 6.319, c 5.940, α 90.0, β 90.9, γ 90.0
Na 8j 0.671 0.757 0.314
Na 4g 0.000 0.267 0.000
Na 4h 0.000 0.286 0.500
Na 4i 0.659 0.000 0.906
Sb 4i 0.848 0.000 0.223
O 4i 0.931 0.500 0.762
Na has 3 or 4 Sb/O at 2.27–3.52 Å (uncounted ones from 3.59).
By those neighbours, the Na polyhedra share corners and edges with one another and form a three-dimensional network. All the bonds between cations and anions together form a three-dimensional network.

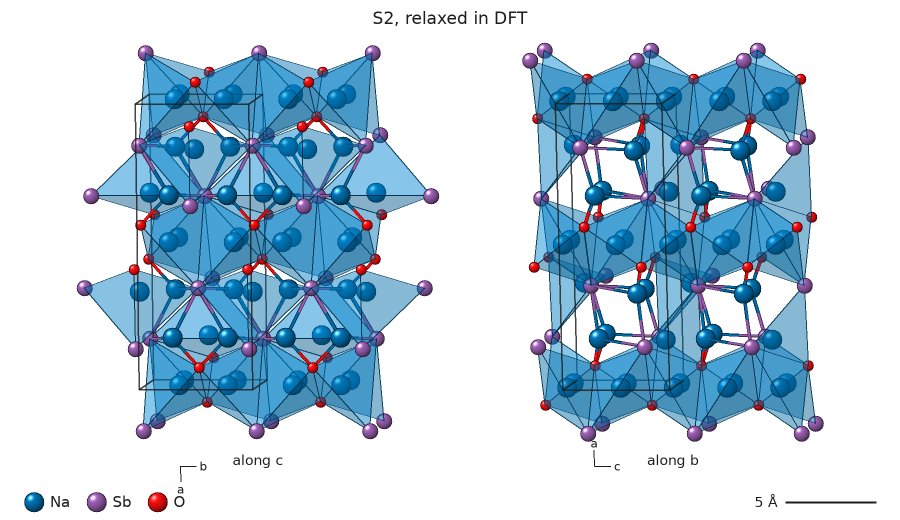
S2, relaxed in DFT, seen along c (left) and along b (right), with its conventional cell outlined. Polyhedra are drawn round Na where four to nine neighbours enclose it.

Volume 21.28 Å³/atom. Energy +0.7 meV/atom above DFT's lowest, where the learned potential had +0.4 above its own lowest of these.
On the final k-mesh, 4×4×3, the largest force is 0.017 eV/Å.
The gap is 1.33 eV, and direct.
The valence top lies at Γ, and is 78% Sb p and 19% O p. Its inverse masses along x, y and z are 2.98, 0.04 and 2.07 per electron mass.
The conduction bottom lies at Γ, and is 48% Na s, 44% Sb s and 6% O s. Its inverse masses along x, y and z are 5.53, 5.46 and 6.57 per electron mass.
The relaxation and the bands in r²SCAN+rVV10 took 3.99 CPU core-hours.
In our DFT code, on that code's own k-mesh, r²SCAN without rVV10 gives a gap of 1.35 eV and the hybrid with 17.7% exact exchange 2.06 eV. That share is 1/ε∞, with ε∞ = 5.67 from r²SCAN's linear response for this state. Adding the shift gives 2.04 eV.
The r²SCAN and hybrid runs together took 0.45 CPU core-hours.
The bands nearest the valence top, in eV from it:
Γ: -0.64 -0.19 -0.11 0.00 1.33 2.06 2.94 3.25
C: -0.50 -0.48 -0.42 -0.26 2.38 2.70 3.56 4.08
C_2: -0.50 -0.48 -0.42 -0.26 2.38 2.70 3.56 4.08
Y_2: -0.69 -0.52 -0.24 -0.21 1.92 2.38 3.14 3.21
M_2: -0.62 -0.52 -0.27 -0.19 2.33 2.46 3.50 3.83
D: -0.74 -0.61 -0.34 -0.28 2.93 3.05 3.61 4.27
D_2: -0.74 -0.61 -0.34 -0.28 2.93 3.05 3.61 4.27
A: -0.72 -0.71 -0.52 -0.50 2.58 2.62 3.75 3.83
L_2: -0.65 -0.64 -0.40 -0.31 3.08 3.20 3.40 3.63
V_2: -0.55 -0.49 -0.38 -0.19 2.48 2.55 3.76 3.99
0.25 of the way from Γ to C: -0.64 -0.47 -0.14 -0.01 1.68 2.18 3.11 3.38
0.5 of the way from Γ to C: -0.73 -0.63 -0.22 -0.06 2.21 2.42 3.61 3.65
0.75 of the way from Γ to C: -0.62 -0.59 -0.33 -0.16 2.41 2.61 3.73 4.00
0.25 of the way from C_2 to Y_2: -0.47 -0.47 -0.38 -0.29 2.37 2.68 3.19 3.92
0.5 of the way from C_2 to Y_2: -0.52 -0.50 -0.29 -0.29 2.28 2.58 2.95 3.57
0.75 of the way from C_2 to Y_2: -0.62 -0.52 -0.26 -0.23 2.03 2.45 3.04 3.30
0.25 of the way from Y_2 to Γ: -0.71 -0.54 -0.23 -0.18 1.95 2.25 2.86 3.48
0.5 of the way from Y_2 to Γ: -0.59 -0.55 -0.21 -0.13 1.88 2.05 2.71 3.57
0.75 of the way from Y_2 to Γ: -0.62 -0.23 -0.19 -0.07 1.52 2.07 2.79 3.42
0.25 of the way from Γ to M_2: -0.75 -0.49 -0.23 -0.03 1.81 2.31 2.78 3.35
0.5 of the way from Γ to M_2: -0.74 -0.65 -0.34 -0.09 2.24 2.74 3.11 3.37
0.75 of the way from Γ to M_2: -0.67 -0.46 -0.42 -0.16 2.29 2.67 3.32 3.94
0.25 of the way from M_2 to D: -0.65 -0.53 -0.28 -0.20 2.44 2.56 3.54 3.87
0.5 of the way from M_2 to D: -0.72 -0.54 -0.32 -0.22 2.71 2.77 3.64 3.99
0.75 of the way from M_2 to D: -0.77 -0.57 -0.35 -0.25 2.94 2.98 3.65 4.16
0.25 of the way from D_2 to A: -0.65 -0.60 -0.38 -0.31 2.82 2.93 3.61 4.44
0.5 of the way from D_2 to A: -0.64 -0.54 -0.50 -0.37 2.85 2.98 3.34 3.90
0.75 of the way from D_2 to A: -0.70 -0.67 -0.50 -0.46 2.75 2.80 3.41 3.64
0.25 of the way from A to Γ: -0.82 -0.77 -0.44 -0.35 2.44 2.73 3.48 3.81
0.5 of the way from A to Γ: -0.81 -0.81 -0.31 -0.17 2.32 2.45 3.17 3.49
0.75 of the way from A to Γ: -0.75 -0.37 -0.22 -0.06 1.69 2.31 2.83 3.35
0.25 of the way from L_2 to Γ: -0.71 -0.54 -0.42 -0.27 2.98 3.20 3.46 3.85
0.5 of the way from L_2 to Γ: -0.84 -0.63 -0.28 -0.17 2.82 3.01 3.33 3.52
0.75 of the way from L_2 to Γ: -0.73 -0.60 -0.19 -0.04 1.93 2.42 2.92 3.42
0.25 of the way from Γ to V_2: -0.64 -0.43 -0.14 -0.02 1.64 2.15 3.01 3.41
0.5 of the way from Γ to V_2: -0.65 -0.62 -0.20 -0.07 2.14 2.37 3.26 3.78
0.75 of the way from Γ to V_2: -0.59 -0.56 -0.30 -0.14 2.42 2.53 3.60 3.97
The density of states per eV and atom, smeared by 0.1 eV, against the energy in eV from the valence top. An orbital's share counts only what lies in the atoms' spheres. Energies with no states are left out. Columns: total, O p, Na s, Sb s, Sb p.
-8.0: 0.11 0.00 0.00 0.05 0.00
-7.8: 0.72 0.00 0.01 0.36 0.00
-7.6: 0.57 0.00 0.00 0.30 0.00
-7.4: 0.02 0.00 0.00 0.01 0.00
-2.4: 0.09 0.02 0.01 0.00 0.01
-2.2: 0.55 0.17 0.03 0.00 0.04
-2.0: 1.05 0.38 0.06 0.00 0.07
-1.8: 0.99 0.42 0.05 0.00 0.05
-1.6: 0.85 0.39 0.03 0.00 0.04
-1.4: 0.68 0.33 0.02 0.00 0.03
-1.2: 0.49 0.21 0.01 0.00 0.04
-1.0: 0.86 0.32 0.01 0.00 0.10
-0.8: 0.59 0.14 0.01 0.00 0.11
-0.6: 0.78 0.10 0.01 0.00 0.20
-0.4: 0.81 0.06 0.01 0.00 0.24
-0.2: 0.69 0.04 0.00 0.00 0.22
0.0: 0.11 0.01 0.00 0.00 0.04
1.2: 0.01 0.00 0.00 0.00 0.00
1.4: 0.01 0.00 0.00 0.00 0.00
1.8: 0.01 0.00 0.00 0.00 0.00
2.0: 0.05 0.00 0.00 0.00 0.00
2.2: 0.13 0.00 0.01 0.01 0.01
2.4: 0.24 0.01 0.02 0.01 0.01
2.6: 0.18 0.01 0.01 0.01 0.01
2.8: 0.28 0.01 0.02 0.01 0.01
3.0: 0.44 0.01 0.03 0.01 0.02
3.2: 0.40 0.01 0.03 0.01 0.02
3.4: 0.31 0.01 0.02 0.01 0.02
3.6: 0.41 0.01 0.03 0.01 0.03
3.8: 0.41 0.01 0.03 0.01 0.02
4.0: 0.28 0.01 0.02 0.00 0.01
4.2: 0.29 0.01 0.02 0.00 0.01
4.4: 0.36 0.01 0.03 0.00 0.01
4.6: 0.35 0.01 0.03 0.00 0.02
4.8: 0.54 0.02 0.04 0.00 0.03
5.0: 0.44 0.01 0.03 0.00 0.02
5.2: 0.32 0.01 0.02 0.00 0.02
5.4: 0.41 0.01 0.03 0.00 0.03
5.6: 0.27 0.01 0.02 0.00 0.02
5.8: 0.23 0.01 0.02 0.00 0.01
6.0: 0.32 0.01 0.02 0.01 0.01

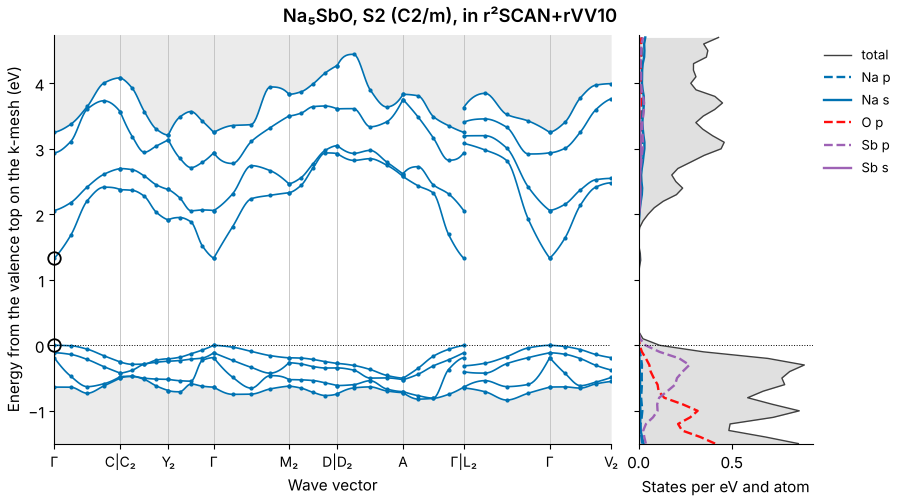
Bands and density of states of S2, in its cell of 14 atoms. The gap is 1.33 eV and direct. The valence top lies at Γ with most weight on Sb p, and the conduction bottom at Γ with most on Na s. Dots are calculated levels and lines join them in order of energy; only 8 bands round the valence top were kept, and any others lie in the grey areas. Rings mark the band edges.

S210, an ordered state, has 28 atoms in the cell that was calculated.
Relaxed:
P1; a 8.659, b 8.754, c 8.785, α 102.7, β 105.7, γ 91.0
Na 0.884 0.554 0.155
Na 0.618 0.805 0.060
Na 0.718 0.003 0.427
Na 0.621 0.666 0.457
Na 0.173 0.458 0.893
Na 0.341 0.093 0.061
Na 0.649 0.944 0.754
Na 0.794 0.263 0.777
Na 0.100 0.241 0.236
Na 0.238 0.765 0.764
Na 0.971 0.922 0.272
Na 0.323 0.986 0.452
Na 0.514 0.281 0.428
Na 0.534 0.525 0.132
Na 0.960 0.371 0.512
Na 0.958 0.748 0.514
Na 0.480 0.549 0.737
Na 0.252 0.757 0.126
Na 0.993 0.967 0.955
Na 0.449 0.208 0.783
Sb 0.844 0.626 0.792
Sb 0.708 0.193 0.127
Sb 0.258 0.572 0.395
Sb 0.097 0.100 0.696
O 0.187 0.003 0.193
O 0.572 0.112 0.594
O 0.754 0.745 0.293
O 0.384 0.642 0.946
Na has 3 or 4 Sb/O at 2.21–3.59 Å (uncounted ones from 3.55).
By those neighbours, the Na polyhedra share corners, edges and faces with one another and form a three-dimensional network. All the bonds between cations and anions together form a three-dimensional network.
Volume 22.26 Å³/atom. Energy +40.6 meV/atom above DFT's lowest, where the learned potential had +34.9 above its own lowest of these.
On the final k-mesh, 3×3×3, the largest force is 0.016 eV/Å.
The gap is 1.05 eV, and the smallest direct one 1.10 eV.
The valence top lies at Y, and is 83% Sb p, 10% O p and 4% Na p. Its inverse masses along x, y and z are 0.12, 0.85 and 0.26 per electron mass.
The conduction bottom lies at Γ, and is 50% Na s, 41% Sb s and 6% O s. Its inverse masses along x, y and z are 6.03, 6.44 and 6.42 per electron mass.
The relaxation and the bands in r²SCAN+rVV10 took 21.1 CPU core-hours.
In our DFT code, on that code's own k-mesh, r²SCAN without rVV10 gives a gap of 1.07 eV and the hybrid with 16.6% exact exchange 1.75 eV. That share is 1/ε∞, with ε∞ = 6.01 from r²SCAN's linear response for this state. Adding the shift gives 1.72 eV.
The r²SCAN and hybrid runs together took 0.89 CPU core-hours.

S3, an ordered state, has 28 atoms in the cell that was calculated.
Its relaxation, from the learned potential's structure, with the volume in Å³/atom, the pressure in GPa, the largest force in eV/Å and the energy in meV/atom above the last step's:
21.453 -0.12 0.086 +0.43
21.026 +0.43 0.090 +0.56
21.255 +0.09 0.021 0.00
Relaxed:
C2/m; a 32.273, b 6.268, c 5.968, α 90.0, β 99.6, γ 90.0
Na 8j 0.914 0.743 0.729
Na 8j 0.749 0.259 0.224
Na 4h 0.000 0.267 0.500
Na 8j 0.663 0.741 0.972
Na 4g 0.000 0.285 0.000
Na 4i 0.673 0.500 0.574
Na 4i 0.921 0.500 0.330
Sb 4i 0.826 0.500 0.552
Sb 4i 0.575 0.500 0.799
O 4i 0.785 0.000 0.057
O 4i 0.535 0.000 0.297
Na has 3 or 4 Sb/O at 2.27–3.62 Å (uncounted ones from 3.60).
By those neighbours, the Na polyhedra share corners, edges and faces with one another and form a three-dimensional network. All the bonds between cations and anions together form a three-dimensional network.

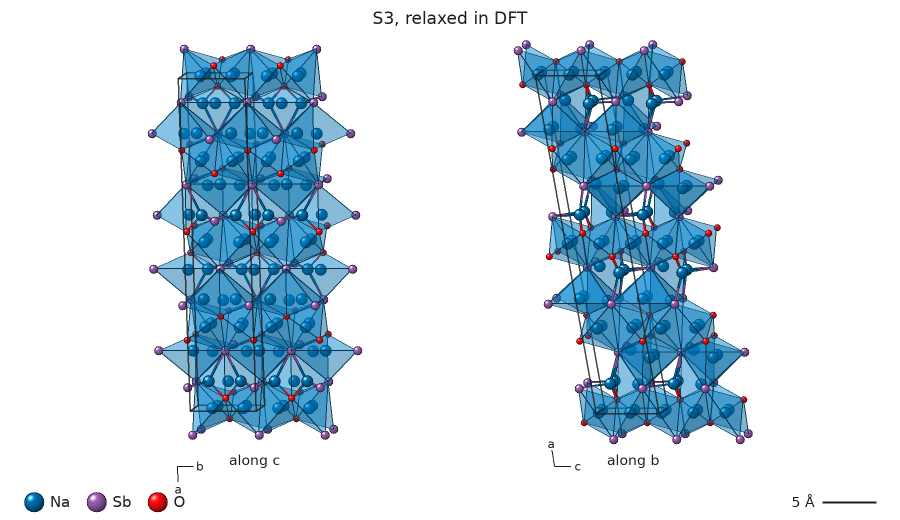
S3, relaxed in DFT, seen along c (left) and along b (right), with its conventional cell outlined. Polyhedra are drawn round Na where four to nine neighbours enclose it.

Volume 21.25 Å³/atom. Energy +2.6 meV/atom above DFT's lowest, where the learned potential had +2.2 above its own lowest of these.
On the final k-mesh, 4×4×2, the largest force is 0.025 eV/Å.
The gap is 1.32 eV, and direct.
The valence top lies at Γ, and is 77% Sb p and 20% O p. Its inverse masses along x, y and z are 4.11, 0.22 and 1.22 per electron mass.
The conduction bottom lies at Γ, and is 48% Na s, 44% Sb s and 5% O s. Its inverse masses along x, y and z are 5.70, 5.83 and 6.10 per electron mass.
The relaxation and the bands in r²SCAN+rVV10 took 21.83 CPU core-hours.
In our DFT code, on that code's own k-mesh, r²SCAN without rVV10 gives a gap of 1.34 eV and the hybrid with 17.4% exact exchange 2.06 eV. That share is 1/ε∞, with ε∞ = 5.76 from r²SCAN's linear response for this state. Adding the shift gives 2.04 eV.
The r²SCAN and hybrid runs together took 0.44 CPU core-hours.
The bands nearest the valence top, in eV from it:
Γ: -0.19 -0.17 -0.15 0.00 1.32 2.03 2.05 2.40
C: -0.42 -0.38 -0.31 -0.17 2.38 2.54 2.56 2.71
C_2: -0.42 -0.38 -0.31 -0.17 2.38 2.54 2.56 2.71
Y_2: -0.23 -0.19 -0.15 -0.11 1.84 1.89 1.98 2.06
M_2: -0.53 -0.47 -0.36 -0.15 2.32 2.47 2.52 2.69
D: -0.37 -0.34 -0.33 -0.30 2.92 2.93 3.02 3.25
D_2: -0.37 -0.34 -0.33 -0.30 2.92 2.93 3.02 3.25
A: -0.48 -0.33 -0.32 -0.31 2.38 2.39 2.57 2.66
L_2: -0.38 -0.34 -0.32 -0.30 2.89 2.89 3.17 3.24
V_2: -0.41 -0.39 -0.32 -0.18 2.38 2.51 2.62 2.67
0.5 of the way from Γ to C: -0.30 -0.28 -0.24 -0.10 2.18 2.41 2.42 2.62
0.5 of the way from C_2 to Y_2: -0.28 -0.22 -0.16 -0.10 2.19 2.33 2.42 2.50
0.5 of the way from Y_2 to Γ: -0.25 -0.18 -0.17 -0.08 1.51 1.96 2.07 2.26
0.5 of the way from Γ to M_2: -0.39 -0.29 -0.26 -0.16 2.23 2.34 2.41 2.75
0.5 of the way from M_2 to D: -0.45 -0.42 -0.37 -0.27 2.79 2.93 2.98 3.00
0.5 of the way from D_2 to A: -0.42 -0.39 -0.35 -0.28 2.83 2.85 2.99 3.13
0.5 of the way from A to Γ: -0.40 -0.32 -0.29 -0.10 2.18 2.38 2.42 2.71
0.5 of the way from L_2 to Γ: -0.36 -0.32 -0.25 -0.17 2.70 2.99 3.06 3.10
0.5 of the way from Γ to V_2: -0.30 -0.25 -0.24 -0.09 2.15 2.40 2.41 2.60
The density of states per eV and atom, smeared by 0.1 eV, against the energy in eV from the valence top. An orbital's share counts only what lies in the atoms' spheres. Energies with no states are left out. Columns: total, O p, Na s, Sb s, Sb p.
-8.0: 0.13 0.00 0.00 0.06 0.00
-7.8: 0.76 0.00 0.01 0.38 0.00
-7.6: 0.52 0.00 0.00 0.27 0.00
-7.4: 0.02 0.00 0.00 0.01 0.00
-2.4: 0.08 0.02 0.01 0.00 0.01
-2.2: 0.54 0.16 0.03 0.00 0.04
-2.0: 1.06 0.37 0.06 0.00 0.07
-1.8: 0.92 0.38 0.05 0.00 0.05
-1.6: 0.90 0.41 0.03 0.00 0.04
-1.4: 0.77 0.39 0.02 0.00 0.03
-1.2: 0.45 0.19 0.01 0.00 0.04
-1.0: 0.83 0.30 0.01 0.00 0.10
-0.8: 0.55 0.13 0.01 0.00 0.10
-0.6: 0.82 0.11 0.01 0.00 0.20
-0.4: 0.87 0.07 0.01 0.00 0.25
-0.2: 0.65 0.04 0.00 0.00 0.21
0.0: 0.10 0.01 0.00 0.00 0.03
1.4: 0.01 0.00 0.00 0.00 0.00
1.8: 0.02 0.00 0.00 0.00 0.00
2.0: 0.05 0.00 0.01 0.00 0.00
2.2: 0.11 0.00 0.01 0.01 0.00
2.4: 0.23 0.01 0.02 0.01 0.01
2.6: 0.21 0.01 0.02 0.01 0.01
2.8: 0.26 0.01 0.02 0.01 0.01
3.0: 0.46 0.01 0.03 0.01 0.02
3.2: 0.39 0.01 0.03 0.01 0.02
3.4: 0.39 0.01 0.03 0.01 0.02
3.6: 0.35 0.01 0.02 0.00 0.02
3.8: 0.38 0.01 0.02 0.00 0.02
4.0: 0.37 0.01 0.02 0.01 0.02
4.2: 0.34 0.01 0.02 0.00 0.02
4.4: 0.31 0.01 0.02 0.00 0.01
4.6: 0.28 0.01 0.02 0.00 0.01
4.8: 0.51 0.02 0.04 0.00 0.03
5.0: 0.48 0.02 0.04 0.00 0.02
5.2: 0.28 0.01 0.02 0.00 0.02
5.4: 0.33 0.01 0.03 0.00 0.02
5.6: 0.37 0.01 0.03 0.00 0.03
5.8: 0.23 0.01 0.02 0.00 0.01
6.0: 0.25 0.01 0.02 0.00 0.01

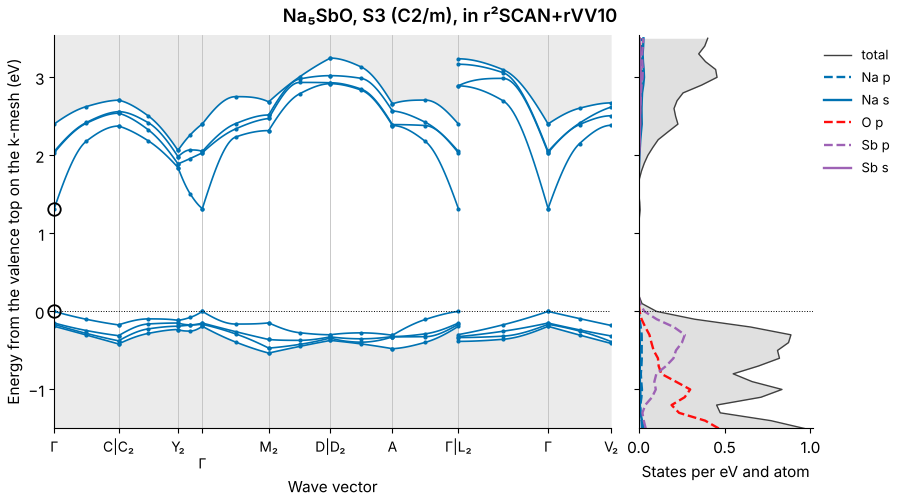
Bands and density of states of S3, in its cell of 28 atoms. The gap is 1.32 eV and direct. The valence top lies at Γ with most weight on Sb p, and the conduction bottom at Γ with most on Na s. Dots are calculated levels and lines join them in order of energy; only 8 bands round the valence top were kept, and any others lie in the grey areas. Rings mark the band edges.

S38, an ordered state, has 42 atoms in the cell that was calculated.
Relaxed:
P-1; a 8.572, b 8.625, c 13.341, α 104.3, β 100.6, γ 105.3
Na 2i 0.845 0.697 0.735
Na 2i 0.200 0.946 0.907
Na 2i 0.853 0.064 0.883
Na 2i 0.498 0.654 0.576
Na 2i 0.181 0.353 0.487
Na 2i 0.499 0.843 0.920
Na 2i 0.516 0.820 0.419
Na 2i 0.152 0.650 0.432
Na 2i 0.166 0.995 0.620
Na 2i 0.498 0.015 0.764
Na 2i 0.854 0.380 0.049
Na 2i 0.269 0.650 0.231
Na 2i 0.835 0.711 0.228
Na 2i 0.501 0.314 0.914
Na 2i 0.519 0.510 0.266
Sb 2i 0.194 0.655 0.695
Sb 2i 0.797 0.013 0.634
Sb 2i 0.205 0.315 0.036
O 2i 0.398 0.220 0.733
O 2i 0.644 0.466 0.607
O 2i 0.356 0.873 0.050
Na has 3 or 4 Sb/O at 2.24–3.62 Å (uncounted ones from 3.50).
By those neighbours, the Na polyhedra share corners, edges and faces with one another and form a three-dimensional network. All the bonds between cations and anions together form a three-dimensional network.
Volume 21.16 Å³/atom. Energy +11.2 meV/atom above DFT's lowest, where the learned potential had +12.0 above its own lowest of these.
On the final k-mesh, 3×3×2, the largest force is 0.017 eV/Å.
The gap is 1.37 eV, and direct.
The valence top lies at k = (0.000, 0.000, 0.000) in the calculated cell's axes, and is 88% Sb p, 9% O p and 3% Na p. Its inverse masses along x, y and z are 0.58, 2.90 and 2.57 per electron mass.
The conduction bottom lies at k = (0.000, 0.000, 0.000) in the calculated cell's axes, and is 49% Na s, 44% Sb s and 6% O s. Its inverse masses along x, y and z are 5.66, 6.16 and 6.08 per electron mass.
The relaxation and the bands in r²SCAN+rVV10 took 33.58 CPU core-hours.
In our DFT code, on that code's own k-mesh, r²SCAN without rVV10 gives a gap of 1.39 eV and the hybrid with 17.4% exact exchange 2.09 eV. That share is 1/ε∞, with ε∞ = 5.73 from r²SCAN's linear response for this state. Adding the shift gives 2.07 eV.
The r²SCAN and hybrid runs together took 7.28 CPU core-hours.

S4, an ordered state, has 28 atoms in the cell that was calculated.
Its relaxation, from the learned potential's structure, with the volume in Å³/atom, the pressure in GPa, the largest force in eV/Å and the energy in meV/atom above the last step's:
21.451 -0.15 0.038 +0.32
21.025 +0.39 0.040 +0.42
21.269 +0.06 0.019 0.00
Relaxed:
P1; a 5.902, b 6.320, c 15.966, α 90.0, β 89.5, γ 90.0
Na 0.534 0.495 0.771
Na 0.030 0.475 0.769
Na 0.517 0.437 0.278
Na 0.022 0.437 0.266
Na 0.231 0.969 0.097
Na 0.721 0.458 0.443
Na 0.726 0.950 0.945
Na 0.935 0.712 0.612
Na 0.124 0.212 0.429
Na 0.147 0.711 0.916
Na 0.517 0.985 0.279
Na 0.228 0.448 0.097
Na 0.718 0.971 0.443
Na 0.344 0.470 0.599
Na 0.343 0.955 0.600
Na 0.724 0.473 0.945
Na 0.534 0.926 0.771
Na 0.030 0.947 0.769
Na 0.649 0.211 0.127
Na 0.022 0.988 0.266
Sb 0.245 0.712 0.423
Sb 0.759 0.711 0.123
Sb 0.808 0.212 0.618
Sb 0.265 0.210 0.919
O 0.269 0.711 0.702
O 0.294 0.211 0.202
O 0.789 0.213 0.340
O 0.798 0.711 0.840
Na has 3 or 4 Sb/O at 2.28–3.60 Å (uncounted ones from 3.49).
By those neighbours, the Na polyhedra share corners, edges and faces with one another and form a three-dimensional network. All the bonds between cations and anions together form a three-dimensional network.

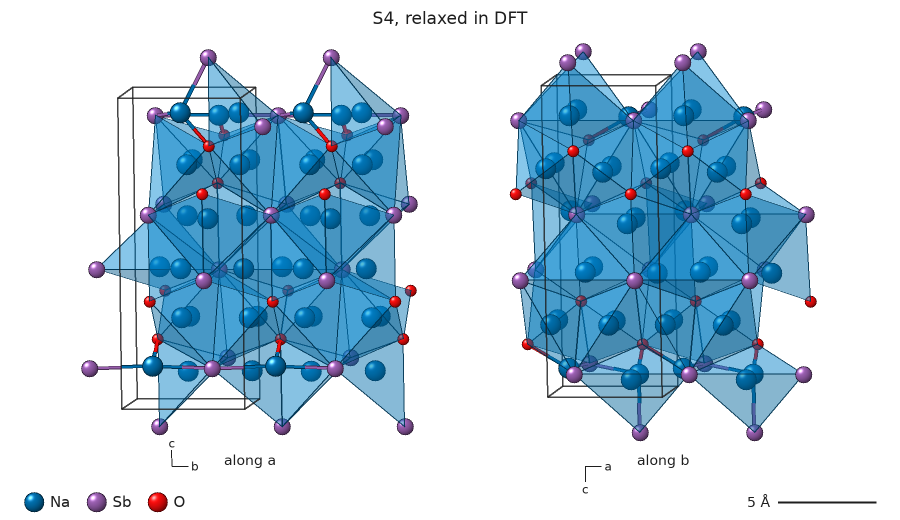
S4, relaxed in DFT, seen along a (left) and along b (right), with its conventional cell outlined. Polyhedra are drawn round Na where four to nine neighbours enclose it.

Volume 21.27 Å³/atom. Energy +2.9 meV/atom above DFT's lowest, where the learned potential had +2.9 above its own lowest of these.
On the final k-mesh, 4×4×2, the largest force is 0.028 eV/Å.
The gap is 1.33 eV, and direct.
The valence top lies at Γ, and is 85% Sb p and 12% O p. Its inverse masses along x, y and z are 3.88, 0.37 and 0.84 per electron mass.
The conduction bottom lies at Γ, and is 49% Na s, 44% Sb s and 6% O s. Its inverse masses along x, y and z are 6.70, 5.43 and 5.65 per electron mass.
The relaxation and the bands in r²SCAN+rVV10 took 18.65 CPU core-hours.
In our DFT code, on that code's own k-mesh, r²SCAN without rVV10 gives a gap of 1.35 eV and the hybrid with 17.4% exact exchange 2.06 eV. That share is 1/ε∞, with ε∞ = 5.75 from r²SCAN's linear response for this state. Adding the shift gives 2.05 eV.
The r²SCAN and hybrid runs together took 0.54 CPU core-hours.
The bands nearest the valence top, in eV from it:
Γ: -0.22 -0.22 -0.06 0.00 1.33 1.92 2.11 2.43
X: -0.26 -0.24 -0.17 -0.04 1.88 1.91 2.05 2.12
Y: -0.33 -0.32 -0.23 -0.22 2.41 2.42 2.72 2.73
Z: -0.57 -0.56 -0.24 -0.20 2.34 2.40 2.59 2.61
R: -0.42 -0.40 -0.35 -0.34 3.06 3.09 3.17 3.20
T: -0.37 -0.37 -0.33 -0.31 2.85 2.85 2.92 2.93
U: -0.51 -0.41 -0.37 -0.34 2.40 2.42 2.47 2.50
V: -0.33 -0.33 -0.21 -0.21 2.48 2.49 2.61 2.62
0.5 of the way from Γ to X: -0.24 -0.23 -0.18 -0.02 1.52 1.95 2.12 2.29
0.5 of the way from Y to Γ: -0.33 -0.32 -0.12 -0.06 2.09 2.33 2.44 2.69
0.5 of the way from Γ to Z: -0.37 -0.34 -0.29 -0.17 2.31 2.40 2.45 2.65
0.5 of the way from R to Γ: -0.37 -0.31 -0.24 -0.20 2.80 2.92 3.00 3.10
0.5 of the way from Γ to T: -0.35 -0.29 -0.25 -0.24 2.74 2.99 3.03 3.11
0.5 of the way from U to Γ: -0.40 -0.35 -0.22 -0.13 2.23 2.36 2.58 2.62
0.5 of the way from Γ to V: -0.30 -0.26 -0.14 -0.09 2.15 2.32 2.45 2.62
The density of states per eV and atom, smeared by 0.1 eV, against the energy in eV from the valence top. An orbital's share counts only what lies in the atoms' spheres. Energies with no states are left out. Columns: total, O p, Na s, Sb s, Sb p.
-8.0: 0.14 0.00 0.00 0.07 0.00
-7.8: 0.72 0.00 0.00 0.36 0.00
-7.6: 0.54 0.00 0.00 0.28 0.00
-7.4: 0.02 0.00 0.00 0.01 0.00
-2.4: 0.13 0.04 0.01 0.00 0.01
-2.2: 0.65 0.22 0.04 0.00 0.05
-2.0: 1.06 0.40 0.06 0.00 0.06
-1.8: 0.92 0.39 0.04 0.00 0.05
-1.6: 0.87 0.40 0.03 0.00 0.05
-1.4: 0.62 0.32 0.02 0.00 0.02
-1.2: 0.54 0.22 0.01 0.00 0.05
-1.0: 0.81 0.29 0.01 0.00 0.10
-0.8: 0.57 0.12 0.01 0.00 0.11
-0.6: 0.78 0.10 0.01 0.00 0.20
-0.4: 0.87 0.07 0.01 0.00 0.26
-0.2: 0.62 0.03 0.00 0.00 0.20
0.0: 0.11 0.00 0.00 0.00 0.04
1.4: 0.01 0.00 0.00 0.00 0.00
1.8: 0.02 0.00 0.00 0.00 0.00
2.0: 0.05 0.00 0.00 0.00 0.00
2.2: 0.12 0.00 0.01 0.01 0.00
2.4: 0.22 0.01 0.02 0.01 0.01
2.6: 0.20 0.01 0.02 0.01 0.01
2.8: 0.30 0.01 0.02 0.01 0.01
3.0: 0.41 0.01 0.03 0.01 0.02
3.2: 0.34 0.01 0.02 0.01 0.02
3.4: 0.34 0.01 0.02 0.01 0.02
3.6: 0.44 0.01 0.03 0.01 0.03
3.8: 0.42 0.01 0.03 0.01 0.03
4.0: 0.28 0.01 0.02 0.00 0.02
4.2: 0.30 0.01 0.02 0.00 0.01
4.4: 0.38 0.01 0.03 0.00 0.01
4.6: 0.43 0.01 0.04 0.00 0.02
4.8: 0.49 0.02 0.04 0.00 0.03
5.0: 0.40 0.01 0.03 0.00 0.02
5.2: 0.40 0.01 0.03 0.00 0.03
5.4: 0.35 0.01 0.03 0.00 0.02
5.6: 0.30 0.01 0.02 0.00 0.02
5.8: 0.24 0.01 0.02 0.00 0.01
6.0: 0.32 0.01 0.02 0.01 0.01

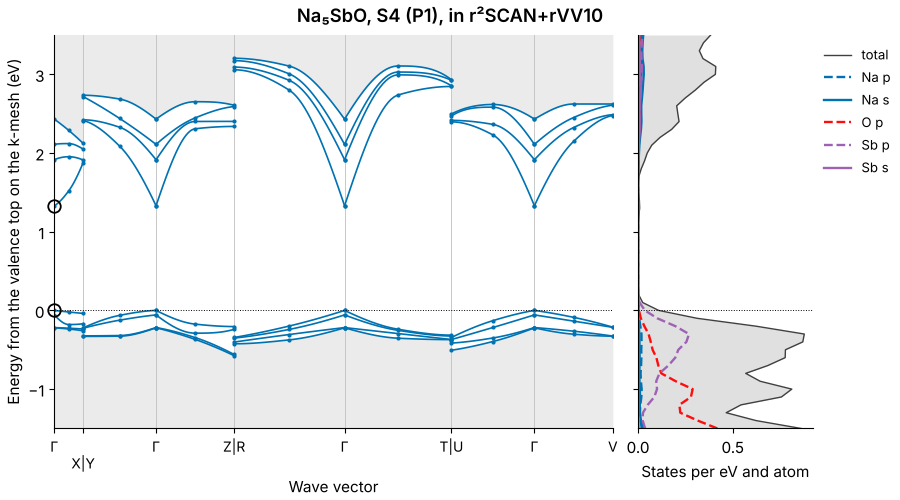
Bands and density of states of S4, in its cell of 28 atoms. The gap is 1.33 eV and direct. The valence top lies at Γ with most weight on Sb p, and the conduction bottom at Γ with most on Na s. Dots are calculated levels and lines join them in order of energy; only 8 bands round the valence top were kept, and any others lie in the grey areas. Rings mark the band edges.

S5, an ordered state, has 28 atoms in the cell that was calculated.
Its relaxation, from the learned potential's structure, with the volume in Å³/atom, the pressure in GPa, the largest force in eV/Å and the energy in meV/atom above the last step's:
21.626 -0.16 0.036 +0.46
21.196 +0.40 0.037 +0.58
21.446 +0.08 0.009 0.00
Relaxed:
P21/c; a 8.551, b 6.027, c 12.531, α 90.0, β 111.6, γ 90.0
Na 4e 0.660 0.203 0.047
Na 4e 0.351 0.665 0.693
Na 4e 0.005 0.000 0.621
Na 4e 0.002 0.496 0.394
Na 4e 0.695 0.597 0.924
Sb 4e 0.701 0.740 0.173
O 4e 0.863 0.267 0.969
Na has 3 or 4 Sb/O at 2.26–3.75 Å (uncounted ones from 3.61).
By those neighbours, the Na polyhedra share corners, edges and faces with one another and form a three-dimensional network. All the bonds between cations and anions together form a three-dimensional network.

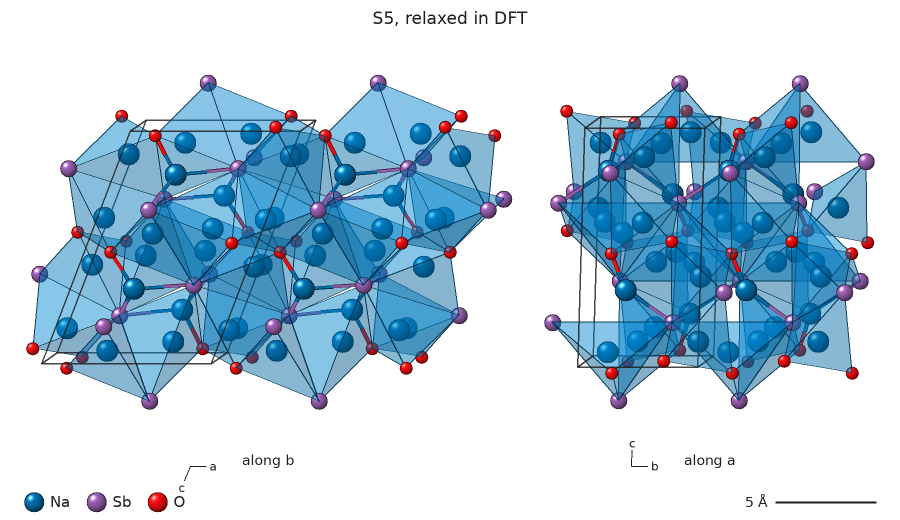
S5, relaxed in DFT, seen along b (left) and along a (right), with its conventional cell outlined. Polyhedra are drawn round Na where four to nine neighbours enclose it.

Volume 21.45 Å³/atom. Energy +4.1 meV/atom above DFT's lowest, where the learned potential had +3.0 above its own lowest of these.
On the final k-mesh, 4×3×2, the largest force is 0.014 eV/Å.
The gap is 1.35 eV, and direct.
The valence top lies at Γ, and is 87% Sb p, 9% O p and 3% Na p. Its inverse masses along x, y and z are 0.55, 1.77 and 0.53 per electron mass.
The conduction bottom lies at Γ, and is 49% Na s, 44% Sb s and 6% O s. Its inverse masses along x, y and z are 5.58, 6.87 and 5.56 per electron mass.
The relaxation and the bands in r²SCAN+rVV10 took 27.48 CPU core-hours.
In our DFT code, on that code's own k-mesh, r²SCAN without rVV10 gives a gap of 1.37 eV and the hybrid with 17.4% exact exchange 2.08 eV. That share is 1/ε∞, with ε∞ = 5.73 from r²SCAN's linear response for this state. Adding the shift gives 2.06 eV.
The r²SCAN and hybrid runs together took 1.27 CPU core-hours.
The bands nearest the valence top, in eV from it:
Γ: -0.21 -0.17 -0.01 0.00 1.35 2.03 2.53 2.55
Z: -0.57 -0.57 -0.33 -0.33 2.62 2.62 3.28 3.28
D: -0.44 -0.44 -0.34 -0.34 2.95 2.95 3.05 3.05
B: -0.13 -0.13 -0.09 -0.09 2.19 2.19 2.38 2.38
A: -0.28 -0.28 -0.20 -0.20 2.36 2.36 2.64 2.64
E: -0.28 -0.28 -0.27 -0.27 2.93 2.93 2.94 2.94
C_2: -0.34 -0.34 -0.17 -0.17 2.42 2.42 3.25 3.25
Y_2: -0.34 -0.21 -0.17 -0.14 1.95 2.44 2.50 2.61
0.5 of the way from Γ to Z: -0.33 -0.29 -0.27 -0.15 2.33 2.46 3.00 3.05
0.5 of the way from Z to D: -0.49 -0.49 -0.34 -0.34 2.77 2.77 3.12 3.12
0.5 of the way from D to B: -0.27 -0.27 -0.17 -0.17 2.79 2.79 3.11 3.11
0.5 of the way from B to Γ: -0.26 -0.16 -0.05 -0.04 1.67 2.14 2.47 2.54
0.5 of the way from Γ to A: -0.39 -0.27 -0.10 -0.07 1.90 2.20 2.40 2.74
0.5 of the way from A to E: -0.33 -0.33 -0.18 -0.18 3.01 3.01 3.11 3.11
0.5 of the way from E to Z: -0.41 -0.41 -0.28 -0.28 2.68 2.68 3.10 3.10
0.5 of the way from Z to C_2: -0.35 -0.35 -0.29 -0.29 2.48 2.48 2.99 2.99
0.5 of the way from C_2 to Y_2: -0.31 -0.30 -0.27 -0.22 2.38 2.64 3.16 3.17
0.5 of the way from Y_2 to Γ: -0.34 -0.21 -0.19 -0.07 1.92 2.06 2.44 2.71
The density of states per eV and atom, smeared by 0.1 eV, against the energy in eV from the valence top. An orbital's share counts only what lies in the atoms' spheres. Energies with no states are left out. Columns: total, O p, Na s, Sb s, Sb p.
-8.0: 0.05 0.00 0.00 0.03 0.00
-7.8: 0.61 0.00 0.00 0.31 0.00
-7.6: 0.73 0.00 0.00 0.38 0.00
-7.4: 0.04 0.00 0.00 0.02 0.00
-2.4: 0.05 0.01 0.00 0.00 0.00
-2.2: 0.42 0.13 0.03 0.00 0.03
-2.0: 1.05 0.38 0.06 0.00 0.07
-1.8: 1.00 0.42 0.05 0.00 0.05
-1.6: 0.83 0.38 0.03 0.00 0.04
-1.4: 0.82 0.40 0.02 0.00 0.04
-1.2: 0.40 0.18 0.01 0.00 0.03
-1.0: 0.83 0.30 0.01 0.00 0.10
-0.8: 0.61 0.16 0.01 0.00 0.10
-0.6: 0.80 0.11 0.01 0.00 0.20
-0.4: 0.81 0.07 0.01 0.00 0.23
-0.2: 0.76 0.04 0.01 0.00 0.24
0.0: 0.17 0.01 0.00 0.00 0.06
1.4: 0.01 0.00 0.00 0.00 0.00
2.0: 0.05 0.00 0.00 0.00 0.00
2.2: 0.09 0.00 0.01 0.01 0.00
2.4: 0.24 0.01 0.02 0.01 0.01
2.6: 0.25 0.01 0.02 0.01 0.01
2.8: 0.25 0.01 0.02 0.01 0.01
3.0: 0.31 0.01 0.02 0.01 0.01
3.2: 0.37 0.01 0.02 0.01 0.02
3.4: 0.41 0.01 0.03 0.01 0.02
3.6: 0.36 0.01 0.02 0.01 0.02
3.8: 0.43 0.01 0.03 0.00 0.03
4.0: 0.32 0.01 0.03 0.00 0.02
4.2: 0.35 0.01 0.03 0.00 0.01
4.4: 0.39 0.01 0.03 0.00 0.02
4.6: 0.41 0.01 0.03 0.00 0.03
4.8: 0.47 0.02 0.04 0.00 0.03
5.0: 0.46 0.02 0.03 0.00 0.03
5.2: 0.41 0.02 0.03 0.00 0.03
5.4: 0.36 0.01 0.02 0.00 0.03
5.6: 0.17 0.01 0.01 0.00 0.01
5.8: 0.26 0.01 0.02 0.00 0.01
6.0: 0.28 0.01 0.02 0.00 0.01

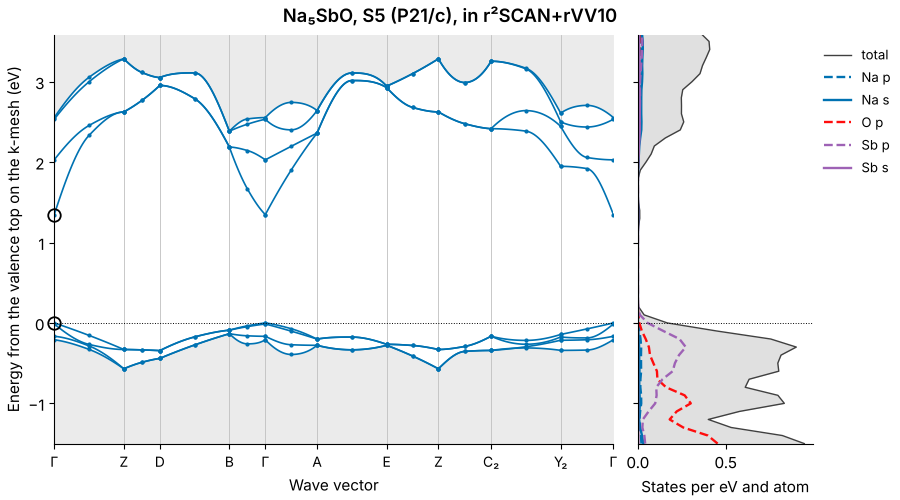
Bands and density of states of S5, in its cell of 28 atoms. The gap is 1.35 eV and direct. The valence top lies at Γ with most weight on Sb p, and the conduction bottom at Γ with most on Na s. Dots are calculated levels and lines join them in order of energy; only 8 bands round the valence top were kept, and any others lie in the grey areas. Rings mark the band edges.

S58, an ordered state, has 56 atoms in the cell that was calculated.
Relaxed:
P1; a 8.706, b 8.735, c 16.977, α 103.8, β 103.9, γ 93.0
Na 0.036 0.812 0.677
Na 0.598 0.898 0.001
Na 0.678 0.724 0.600
Na 0.352 0.651 0.012
Na 0.767 0.074 0.669
Na 0.359 0.618 0.496
Na 0.071 0.108 0.663
Na 0.627 0.910 0.829
Na 0.375 0.135 0.833
Na 0.136 0.370 0.500
Na 0.325 0.332 0.677
Na 0.093 0.400 0.000
Na 0.350 0.639 0.674
Na 0.850 0.153 0.012
Na 0.230 0.749 0.860
Na 0.870 0.622 0.998
Na 0.627 0.418 0.676
Na 0.114 0.410 0.833
Na 0.889 0.664 0.832
Na 0.711 0.249 0.856
Na 0.048 0.332 0.178
Na 0.575 0.388 0.489
Na 0.623 0.374 0.010
Na 0.350 0.154 0.502
Na 0.789 0.559 0.175
Na 0.374 0.121 0.002
Na 0.104 0.644 0.161
Na 0.649 0.445 0.333
Na 0.391 0.622 0.330
Na 0.129 0.877 0.015
Na 0.511 0.817 0.182
Na 0.095 0.900 0.500
Na 0.305 0.092 0.180
Na 0.858 0.647 0.490
Na 0.194 0.969 0.332
Na 0.873 0.135 0.499
Na 0.621 0.127 0.166
Na 0.866 0.895 0.332
Na 0.952 0.214 0.331
Na 0.630 0.876 0.473
Sb 0.021 0.054 0.850
Sb 0.414 0.974 0.651
Sb 0.533 0.559 0.853
Sb 0.960 0.454 0.650
Sb 0.037 0.581 0.350
Sb 0.418 0.444 0.148
Sb 0.559 0.080 0.349
Sb 0.931 0.955 0.153
O 0.586 0.112 0.935
O 0.880 0.914 0.574
O 0.089 0.618 0.935
O 0.403 0.430 0.576
O 0.585 0.613 0.450
O 0.901 0.432 0.072
O 0.076 0.099 0.433
O 0.404 0.930 0.075
Na has 3 or 4 Sb/O at 2.23–3.59 Å (uncounted ones from 3.31).
By those neighbours, the Na polyhedra share corners, edges and faces with one another and form a three-dimensional network. All the bonds between cations and anions together form a three-dimensional network.
Volume 21.60 Å³/atom. Energy +17.9 meV/atom above DFT's lowest, where the learned potential had +17.0 above its own lowest of these.
On the final k-mesh, 3×3×2, the largest force is 0.029 eV/Å.
The gap is 1.25 eV, and direct.
The valence top lies at k = (0.000, 0.000, 0.000) in the calculated cell's axes, and is 86% Sb p, 10% O p and 4% Na p. Its inverse masses along x, y and z are 1.48, 1.82 and 0.59 per electron mass.
The conduction bottom lies at k = (0.000, 0.000, 0.000) in the calculated cell's axes, and is 48% Na s, 43% Sb s and 6% O s. Its inverse masses along x, y and z are 6.08, 6.19 and 5.45 per electron mass.
The relaxation and the bands in r²SCAN+rVV10 took 73.37 CPU core-hours.
In our DFT code, on that code's own k-mesh, r²SCAN without rVV10 gives a gap of 1.27 eV and the hybrid with 17.4% exact exchange 1.98 eV. That share is 1/ε∞, with ε∞ = 5.75 from r²SCAN's linear response for this state. Adding the shift gives 1.96 eV.
The r²SCAN and hybrid runs together took 11.32 CPU core-hours.

S6, an ordered state, has 14 atoms in the cell that was calculated.
Its relaxation, from the learned potential's structure, with the volume in Å³/atom, the pressure in GPa, the largest force in eV/Å and the energy in meV/atom above the last step's:
21.451 -0.16 0.027 +0.40
21.025 +0.37 0.036 +0.30
21.189 +0.08 0.013 0.00
Relaxed:
P21/m; a 5.931, b 6.254, c 8.490, α 90.0, β 109.6, γ 90.0
Na 2e 0.509 0.250 0.300
Na 4f 0.220 0.991 0.992
Na 4f 0.877 0.992 0.651
Sb 2e 0.628 0.750 0.300
O 2e 0.094 0.250 0.140
Na has 4 Sb/O at 2.29–3.74 Å.
By those neighbours, the Na polyhedra share corners, edges and faces with one another and form a three-dimensional network. All the bonds between cations and anions together form a three-dimensional network.

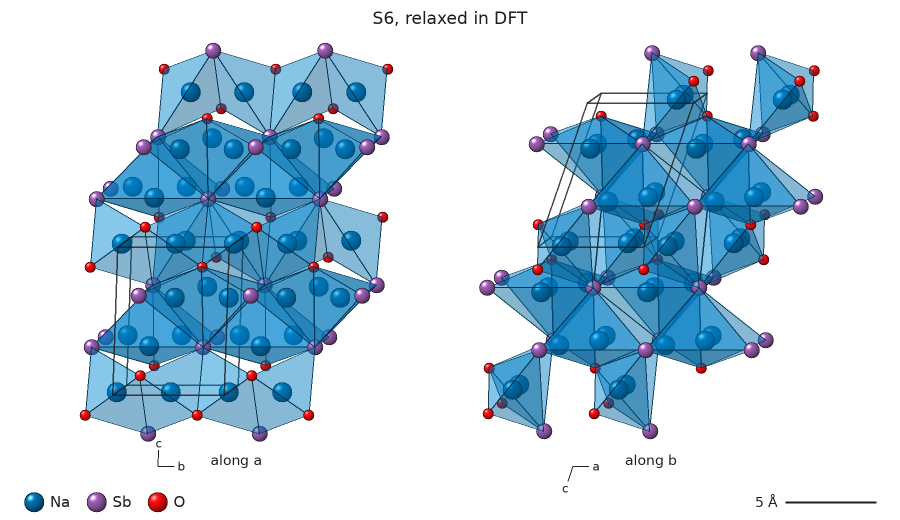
S6, relaxed in DFT, seen along a (left) and along b (right), with its conventional cell outlined. Polyhedra are drawn round Na.

Volume 21.19 Å³/atom. Energy +3.7 meV/atom above DFT's lowest, where the learned potential had +3.1 above its own lowest of these.
On the final k-mesh, 4×4×3, the largest force is 0.021 eV/Å.
The gap is 1.31 eV, and direct.
The valence top lies at Γ, and is 76% Sb p and 21% O p. Its inverse masses along x, y and z are 1.95, 0.45 and 3.14 per electron mass.
The conduction bottom lies at Γ, and is 49% Na s, 44% Sb s and 5% O s. Its inverse masses along x, y and z are 5.72, 6.26 and 5.87 per electron mass.
The relaxation and the bands in r²SCAN+rVV10 took 4.93 CPU core-hours.
In our DFT code, on that code's own k-mesh, r²SCAN without rVV10 gives a gap of 1.34 eV and the hybrid with 17.3% exact exchange 2.04 eV. That share is 1/ε∞, with ε∞ = 5.79 from r²SCAN's linear response for this state. Adding the shift gives 2.02 eV.
The r²SCAN and hybrid runs together took 0.39 CPU core-hours.
The bands nearest the valence top, in eV from it:
Γ: -0.63 -0.17 -0.16 0.00 1.31 1.92 2.96 3.20
Z: -0.63 -0.63 -0.46 -0.46 2.75 2.75 3.53 3.53
D: -0.42 -0.42 -0.21 -0.21 2.48 2.48 3.41 3.41
B: -0.67 -0.52 -0.31 -0.15 2.12 2.42 3.13 3.19
A: -0.67 -0.58 -0.48 -0.36 2.40 2.55 4.03 4.11
E: -0.69 -0.69 -0.34 -0.34 3.14 3.14 3.26 3.26
C_2: -0.63 -0.63 -0.37 -0.37 3.19 3.19 3.63 3.63
Y_2: -0.73 -0.55 -0.47 -0.13 2.44 2.55 3.83 3.88
0.25 of the way from Γ to Z: -0.63 -0.42 -0.19 -0.03 1.64 2.11 2.86 3.25
0.5 of the way from Γ to Z: -0.84 -0.61 -0.27 -0.15 2.24 2.51 2.83 3.35
0.75 of the way from Γ to Z: -0.80 -0.55 -0.42 -0.32 2.64 2.70 3.28 3.44
0.25 of the way from Z to D: -0.55 -0.55 -0.45 -0.45 2.69 2.69 3.56 3.56
0.5 of the way from Z to D: -0.45 -0.45 -0.38 -0.38 2.57 2.57 3.55 3.55
0.75 of the way from Z to D: -0.42 -0.42 -0.26 -0.26 2.50 2.50 3.47 3.47
0.25 of the way from D to B: -0.47 -0.35 -0.26 -0.22 2.51 2.56 3.14 3.60
0.5 of the way from D to B: -0.50 -0.37 -0.32 -0.22 2.46 2.67 3.09 3.45
0.75 of the way from D to B: -0.54 -0.51 -0.32 -0.17 2.23 2.56 3.19 3.22
0.25 of the way from B to Γ: -0.68 -0.54 -0.28 -0.14 2.12 2.27 2.84 3.42
0.5 of the way from B to Γ: -0.59 -0.57 -0.23 -0.11 1.91 2.06 2.72 3.43
0.75 of the way from B to Γ: -0.62 -0.26 -0.18 -0.07 1.51 1.96 2.83 3.32
0.25 of the way from Γ to A: -0.69 -0.37 -0.20 -0.12 1.68 2.06 3.12 3.44
0.5 of the way from Γ to A: -0.76 -0.65 -0.31 -0.19 2.21 2.34 3.58 4.06
0.75 of the way from Γ to A: -0.73 -0.57 -0.46 -0.28 2.41 2.51 3.86 4.13
0.25 of the way from A to E: -0.62 -0.62 -0.42 -0.37 2.53 2.66 3.84 3.87
0.5 of the way from A to E: -0.66 -0.52 -0.43 -0.35 2.78 2.87 3.62 3.75
0.75 of the way from A to E: -0.69 -0.57 -0.41 -0.33 2.99 2.99 3.47 3.48
0.25 of the way from E to Z: -0.63 -0.63 -0.35 -0.35 2.99 2.99 3.50 3.50
0.5 of the way from E to Z: -0.59 -0.59 -0.37 -0.37 3.04 3.04 3.50 3.50
0.75 of the way from E to Z: -0.62 -0.62 -0.42 -0.42 2.98 2.98 3.35 3.35
0.25 of the way from Z to C_2: -0.61 -0.61 -0.45 -0.45 2.95 2.95 3.45 3.45
0.5 of the way from Z to C_2: -0.56 -0.56 -0.45 -0.45 3.06 3.06 3.72 3.72
0.75 of the way from Z to C_2: -0.59 -0.59 -0.40 -0.40 3.08 3.08 3.85 3.85
0.25 of the way from C_2 to Y_2: -0.63 -0.63 -0.40 -0.35 3.18 3.19 3.61 3.72
0.5 of the way from C_2 to Y_2: -0.67 -0.62 -0.37 -0.30 3.01 3.15 3.39 3.60
0.75 of the way from C_2 to Y_2: -0.72 -0.59 -0.42 -0.18 2.64 2.71 3.60 3.67
0.25 of the way from Y_2 to Γ: -0.75 -0.59 -0.41 -0.11 2.39 2.55 3.58 4.14
0.5 of the way from Y_2 to Γ: -0.76 -0.62 -0.29 -0.06 2.14 2.35 3.63 3.87
0.75 of the way from Y_2 to Γ: -0.70 -0.42 -0.20 -0.03 1.65 2.06 3.14 3.41
The density of states per eV and atom, smeared by 0.1 eV, against the energy in eV from the valence top. An orbital's share counts only what lies in the atoms' spheres. Energies with no states are left out. Columns: total, O p, Na s, Sb s, Sb p.
-8.0: 0.14 0.00 0.00 0.07 0.00
-7.8: 0.79 0.00 0.01 0.40 0.00
-7.6: 0.48 0.00 0.00 0.25 0.00
-7.4: 0.01 0.00 0.00 0.01 0.00
-2.4: 0.09 0.02 0.01 0.00 0.01
-2.2: 0.56 0.16 0.03 0.00 0.05
-2.0: 1.05 0.37 0.06 0.00 0.07
-1.8: 0.92 0.38 0.04 0.00 0.05
-1.6: 0.90 0.42 0.03 0.00 0.04
-1.4: 0.84 0.43 0.02 0.00 0.03
-1.2: 0.41 0.17 0.01 0.00 0.04
-1.0: 0.78 0.27 0.01 0.00 0.10
-0.8: 0.56 0.13 0.01 0.00 0.11
-0.6: 0.83 0.12 0.01 0.00 0.20
-0.4: 0.91 0.08 0.01 0.00 0.26
-0.2: 0.63 0.04 0.00 0.00 0.20
0.0: 0.09 0.01 0.00 0.00 0.03
1.2: 0.01 0.00 0.00 0.00 0.00
1.4: 0.01 0.00 0.00 0.00 0.00
1.8: 0.01 0.00 0.00 0.00 0.00
2.0: 0.04 0.00 0.00 0.00 0.00
2.2: 0.12 0.00 0.01 0.01 0.01
2.4: 0.22 0.01 0.02 0.01 0.01
2.6: 0.22 0.01 0.02 0.01 0.01
2.8: 0.28 0.01 0.02 0.01 0.01
3.0: 0.46 0.01 0.03 0.01 0.02
3.2: 0.32 0.01 0.02 0.01 0.02
3.4: 0.41 0.01 0.03 0.01 0.02
3.6: 0.46 0.01 0.03 0.01 0.03
3.8: 0.37 0.01 0.02 0.00 0.02
4.0: 0.31 0.01 0.02 0.00 0.01
4.2: 0.44 0.02 0.03 0.01 0.02
4.4: 0.36 0.01 0.02 0.00 0.02
4.6: 0.29 0.01 0.02 0.00 0.02
4.8: 0.41 0.01 0.03 0.00 0.03
5.0: 0.35 0.01 0.03 0.00 0.02
5.2: 0.32 0.01 0.03 0.00 0.02
5.4: 0.38 0.01 0.03 0.00 0.02
5.6: 0.29 0.01 0.02 0.00 0.02
5.8: 0.27 0.01 0.02 0.00 0.02
6.0: 0.39 0.01 0.03 0.01 0.02

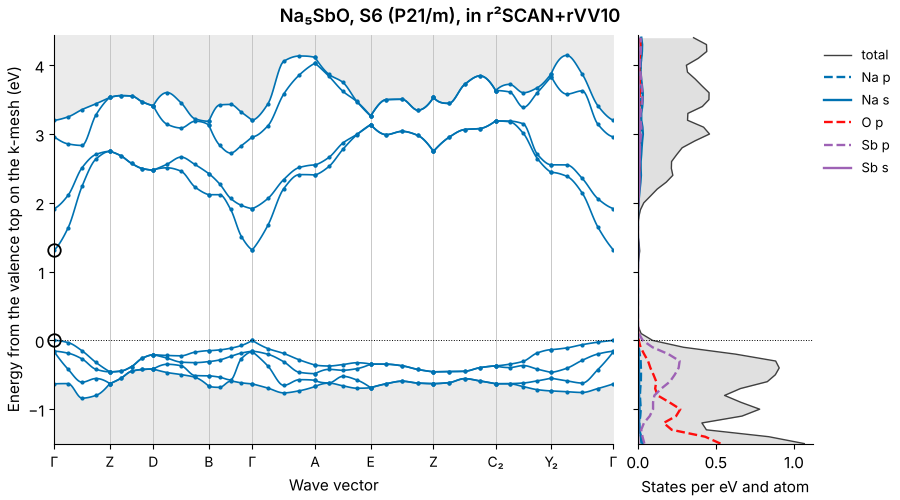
Bands and density of states of S6, in its cell of 14 atoms. The gap is 1.31 eV and direct. The valence top lies at Γ with most weight on Sb p, and the conduction bottom at Γ with most on Na s. Dots are calculated levels and lines join them in order of energy; only 8 bands round the valence top were kept, and any others lie in the grey areas. Rings mark the band edges.

S7, an ordered state, has 28 atoms in the cell that was calculated.
Its relaxation, from the learned potential's structure, with the volume in Å³/atom, the pressure in GPa, the largest force in eV/Å and the energy in meV/atom above the last step's:
21.387 -0.15 0.062 +0.48
20.962 +0.42 0.065 +0.45
21.186 +0.04 0.015 0.00
Relaxed:
Pnma; a 11.027, b 6.265, c 8.587, α 90.0, β 90.0, γ 90.0
Na 8d 0.401 0.494 0.802
Na 8d 0.116 0.512 0.958
Na 4c 0.875 0.750 0.332
Sb 4c 0.167 0.750 0.624
O 4c 0.519 0.750 0.369
Na has 3 or 4 Sb/O at 2.29–3.41 Å.
By those neighbours, the Na polyhedra share corners and edges with one another and form a three-dimensional network. All the bonds between cations and anions together form a three-dimensional network.

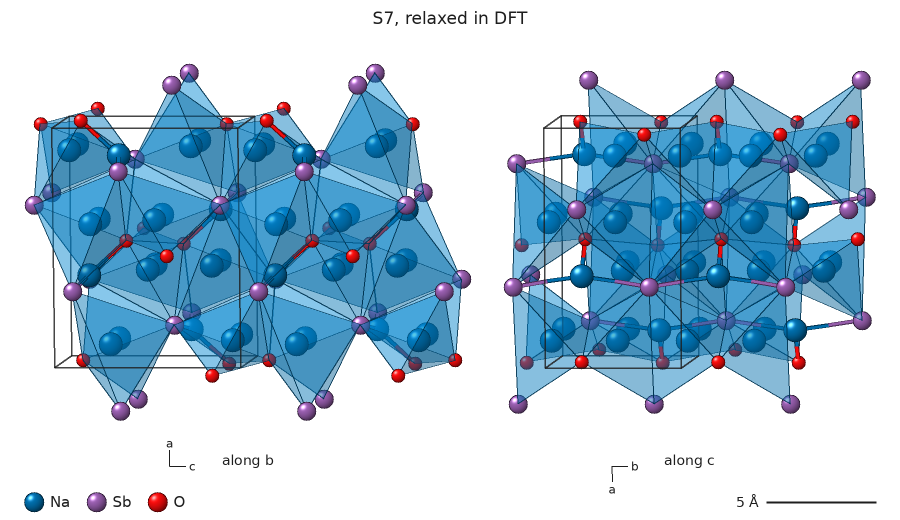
S7, relaxed in DFT, seen along b (left) and along c (right), with its conventional cell outlined. Polyhedra are drawn round Na where four to nine neighbours enclose it.

Volume 21.19 Å³/atom. Energy +3.1 meV/atom above DFT's lowest, where the learned potential had +3.2 above its own lowest of these.
On the final k-mesh, 4×3×2, the largest force is 0.064 eV/Å.
The gap is 1.30 eV, and direct.
The valence top lies at Γ, and is 78% Sb p and 20% O p. Its inverse masses along x, y and z are 4.98, 0.48 and 0.46 per electron mass.
The conduction bottom lies at Γ, and is 48% Na s, 44% Sb s and 5% O s. Its inverse masses along x, y and z are 6.07, 6.12 and 5.97 per electron mass.
The relaxation and the bands in r²SCAN+rVV10 took 40.73 CPU core-hours.
In our DFT code, on that code's own k-mesh, r²SCAN without rVV10 gives a gap of 1.32 eV and the hybrid with 17.3% exact exchange 2.03 eV. That share is 1/ε∞, with ε∞ = 5.78 from r²SCAN's linear response for S1, since this one's own ε∞ wasn't calculated. Adding the shift gives 2.01 eV.
The bands nearest the valence top, in eV from it:
Γ: -0.71 -0.69 -0.62 -0.56 -0.25 -0.17 -0.04 0.00 1.30 1.93 2.56 2.58 3.64 3.65 3.96 4.06
X: -0.74 -0.74 -0.50 -0.50 -0.31 -0.31 -0.18 -0.18 2.16 2.16 2.32 2.32 3.18 3.18 3.81 3.81
S: -0.64 -0.64 -0.64 -0.64 -0.33 -0.33 -0.33 -0.33 3.06 3.06 3.06 3.06 3.35 3.35 3.35 3.35
Y: -0.65 -0.65 -0.44 -0.44 -0.43 -0.43 -0.33 -0.33 2.90 2.90 2.97 2.97 3.42 3.42 3.88 3.88
Z: -0.66 -0.66 -0.41 -0.41 -0.41 -0.41 -0.25 -0.25 2.34 2.34 2.70 2.70 3.29 3.29 3.78 3.78
U: -0.66 -0.66 -0.42 -0.42 -0.39 -0.39 -0.13 -0.13 2.38 2.38 2.39 2.39 3.65 3.65 3.73 3.73
R: -0.46 -0.46 -0.46 -0.46 -0.31 -0.31 -0.31 -0.31 2.83 2.83 2.83 2.83 3.83 3.83 3.83 3.83
T: -0.66 -0.66 -0.62 -0.62 -0.27 -0.27 -0.20 -0.20 2.59 2.59 3.18 3.18 3.71 3.71 3.86 3.86
0.5 of the way from Γ to X: -0.72 -0.63 -0.56 -0.46 -0.33 -0.24 -0.20 -0.08 1.67 2.06 2.42 2.53 3.26 3.59 3.59 4.13
0.5 of the way from X to S: -0.72 -0.72 -0.49 -0.49 -0.29 -0.29 -0.21 -0.21 2.69 2.69 2.81 2.81 3.03 3.03 3.63 3.63
0.5 of the way from S to Y: -0.65 -0.65 -0.53 -0.53 -0.39 -0.39 -0.31 -0.31 2.87 2.87 3.08 3.08 3.49 3.49 3.52 3.52
0.5 of the way from Y to Γ: -0.83 -0.69 -0.65 -0.50 -0.37 -0.36 -0.20 -0.13 2.21 2.65 2.85 3.12 3.38 3.39 3.71 3.82
0.5 of the way from Γ to Z: -0.61 -0.59 -0.59 -0.52 -0.49 -0.29 -0.24 -0.06 1.85 2.10 2.58 2.67 3.40 3.52 3.81 3.91
0.5 of the way from Z to U: -0.66 -0.66 -0.42 -0.42 -0.40 -0.40 -0.18 -0.18 2.32 2.32 2.58 2.58 3.40 3.40 3.84 3.84
0.5 of the way from U to R: -0.56 -0.56 -0.50 -0.50 -0.31 -0.31 -0.25 -0.25 2.87 2.87 2.92 2.92 3.48 3.48 3.52 3.52
0.5 of the way from R to T: -0.57 -0.57 -0.52 -0.52 -0.28 -0.28 -0.24 -0.24 2.64 2.64 3.07 3.07 3.82 3.82 3.84 3.84
0.5 of the way from T to Z: -0.70 -0.70 -0.43 -0.43 -0.28 -0.28 -0.23 -0.23 2.61 2.61 3.26 3.26 3.32 3.32 3.67 3.67
0.5 of the way from X to U: -0.70 -0.70 -0.47 -0.47 -0.35 -0.35 -0.15 -0.15 2.24 2.24 2.40 2.40 3.35 3.35 3.69 3.69
0.5 of the way from Y to T: -0.66 -0.66 -0.48 -0.48 -0.34 -0.34 -0.28 -0.28 2.72 2.72 3.00 3.00 3.58 3.58 4.01 4.01
0.5 of the way from S to R: -0.54 -0.54 -0.54 -0.54 -0.31 -0.31 -0.31 -0.31 2.85 2.85 2.85 2.85 3.72 3.72 3.72 3.72
The density of states per eV and atom, smeared by 0.1 eV, against the energy in eV from the valence top. An orbital's share counts only what lies in the atoms' spheres. Energies with no states are left out. Columns: total, O p, Na s, Sb s, Sb p.
-8.0: 0.09 0.00 0.00 0.04 0.00
-7.8: 0.73 0.00 0.01 0.37 0.00
-7.6: 0.59 0.00 0.00 0.31 0.00
-7.4: 0.02 0.00 0.00 0.01 0.00
-2.4: 0.04 0.01 0.00 0.00 0.00
-2.2: 0.47 0.13 0.03 0.00 0.04
-2.0: 1.00 0.33 0.06 0.00 0.08
-1.8: 0.94 0.38 0.05 0.00 0.05
-1.6: 0.83 0.38 0.03 0.00 0.04
-1.4: 0.95 0.49 0.02 0.00 0.03
-1.2: 0.49 0.20 0.01 0.00 0.04
-1.0: 0.68 0.25 0.01 0.00 0.08
-0.8: 0.57 0.14 0.01 0.00 0.11
-0.6: 0.77 0.13 0.01 0.00 0.18
-0.4: 0.98 0.10 0.01 0.00 0.27
-0.2: 0.72 0.05 0.00 0.00 0.22
0.0: 0.11 0.01 0.00 0.00 0.04
1.2: 0.01 0.00 0.00 0.00 0.00
1.4: 0.01 0.00 0.00 0.00 0.00
1.8: 0.01 0.00 0.00 0.00 0.00
2.0: 0.04 0.00 0.00 0.00 0.00
2.2: 0.14 0.01 0.01 0.01 0.01
2.4: 0.16 0.01 0.01 0.01 0.01
2.6: 0.22 0.01 0.02 0.01 0.01
2.8: 0.41 0.01 0.03 0.02 0.02
3.0: 0.38 0.01 0.03 0.01 0.02
3.2: 0.33 0.01 0.02 0.01 0.02
3.4: 0.37 0.01 0.03 0.01 0.02
3.6: 0.35 0.01 0.02 0.01 0.01
3.8: 0.43 0.01 0.02 0.01 0.02
4.0: 0.30 0.01 0.02 0.00 0.01
4.2: 0.43 0.01 0.03 0.00 0.02
4.4: 0.38 0.01 0.03 0.00 0.02
4.6: 0.29 0.01 0.02 0.00 0.02
4.8: 0.36 0.01 0.03 0.00 0.03
5.0: 0.39 0.01 0.03 0.00 0.03
5.2: 0.41 0.01 0.03 0.00 0.03
5.4: 0.34 0.01 0.03 0.00 0.03
5.6: 0.31 0.01 0.02 0.00 0.02
5.8: 0.36 0.01 0.03 0.00 0.02
6.0: 0.30 0.01 0.02 0.01 0.01
6.2: 0.56 0.01 0.03 0.01 0.01
6.4: 0.50 0.01 0.04 0.01 0.01
6.6: 0.39 0.01 0.03 0.00 0.01
6.8: 0.46 0.01 0.03 0.01 0.01
7.0: 0.62 0.01 0.04 0.01 0.02
7.2: 0.36 0.01 0.02 0.00 0.01
7.4: 0.41 0.01 0.03 0.00 0.02
7.6: 0.36 0.01 0.02 0.00 0.02
7.8: 0.56 0.01 0.02 0.01 0.03
8.0: 0.45 0.01 0.02 0.01 0.02
8.2: 0.50 0.01 0.03 0.00 0.03

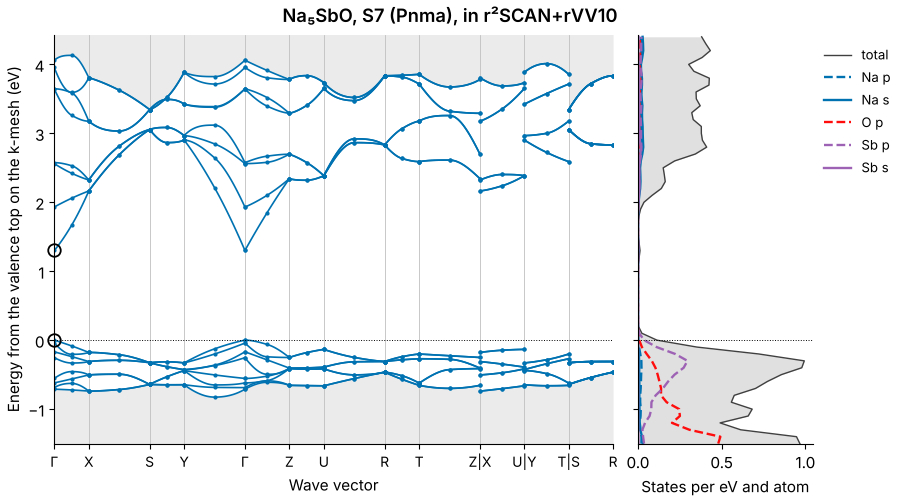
Bands and density of states of S7, in its cell of 28 atoms. The gap is 1.30 eV and direct. The valence top lies at Γ with most weight on Sb p, and the conduction bottom at Γ with most on Na s. Dots are calculated levels and lines join them in order of energy; only 16 bands round the valence top were kept, and any others lie in the grey areas. Rings mark the band edges.

S77, an ordered state, has 28 atoms in the cell that was calculated.
Relaxed:
P1; a 6.111, b 6.149, c 16.248, α 89.7, β 89.9, γ 90.0
Na 0.424 0.998 0.814
Na 0.689 0.707 0.646
Na 0.696 0.018 0.150
Na 0.763 0.587 0.207
Na 0.149 0.997 0.160
Na 0.692 0.017 0.506
Na 0.923 0.836 0.382
Na 0.926 0.242 0.893
Na 0.692 0.229 0.317
Na 0.692 0.483 0.481
Na 0.208 0.517 0.163
Na 0.154 0.720 0.647
Na 0.139 0.474 0.489
Na 0.157 0.776 0.989
Na 0.421 0.492 0.821
Na 0.161 0.010 0.501
Na 0.146 0.268 0.320
Na 0.919 0.212 0.698
Na 0.890 0.377 0.068
Na 0.680 0.770 0.993
Sb 0.418 0.251 0.640
Sb 0.918 0.746 0.818
Sb 0.416 0.757 0.328
Sb 0.412 0.251 0.000
O 0.931 0.266 0.205
O 0.929 0.743 0.099
O 0.921 0.740 0.535
O 0.919 0.216 0.427
Na has 3 or 4 Sb/O at 2.22–3.83 Å (uncounted ones from 3.55).
By those neighbours, the Na polyhedra share corners, edges and faces with one another and form a three-dimensional network. All the bonds between cations and anions together form a three-dimensional network.
Volume 21.81 Å³/atom. Energy +22.6 meV/atom above DFT's lowest, where the learned potential had +20.9 above its own lowest of these.
On the final k-mesh, 4×4×2, the largest force is 0.048 eV/Å.
The gap is 1.05 eV, and direct.
The valence top lies at Γ, and is 91% Sb p, 5% O p and 3% Na p. Its inverse masses along x, y and z are 0.74, 2.32 and 0.14 per electron mass.
The conduction bottom lies at Γ, and is 48% Na s, 43% Sb s, 4% O s and 3% Na p. Its inverse masses along x, y and z are 5.49, 7.55 and 6.57 per electron mass.
The relaxation and the bands in r²SCAN+rVV10 took 27.38 CPU core-hours.
In our DFT code, on that code's own k-mesh, r²SCAN without rVV10 gives a gap of 1.07 eV and the hybrid with 16.4% exact exchange 1.70 eV. That share is 1/ε∞, with ε∞ = 6.10 from r²SCAN's linear response for this state. Adding the shift gives 1.69 eV.
The r²SCAN and hybrid runs together took 0.53 CPU core-hours.

S8, an ordered state, has 28 atoms in the cell that was calculated.
Its relaxation, from the learned potential's structure, with the volume in Å³/atom, the pressure in GPa, the largest force in eV/Å and the energy in meV/atom above the last step's:
21.470 -0.17 0.021 +0.43
21.044 +0.36 0.023 +0.54
21.285 +0.07 0.012 0.00
Relaxed:
P21/c; a 8.620, b 5.925, c 12.544, α 90.0, β 111.5, γ 90.0
Na 4e 0.846 0.289 0.960
Na 4e 0.152 0.791 0.780
Na 4e 0.797 0.875 0.826
Na 4e 0.513 0.012 0.140
Na 4e 0.512 0.011 0.366
Sb 4e 0.799 0.745 0.575
O 4e 0.638 0.217 0.785
Na has 3 or 4 Sb/O at 2.29–3.57 Å (uncounted ones from 3.61).
By those neighbours, the Na polyhedra share corners and edges with one another and form a three-dimensional network. All the bonds between cations and anions together form a three-dimensional network.

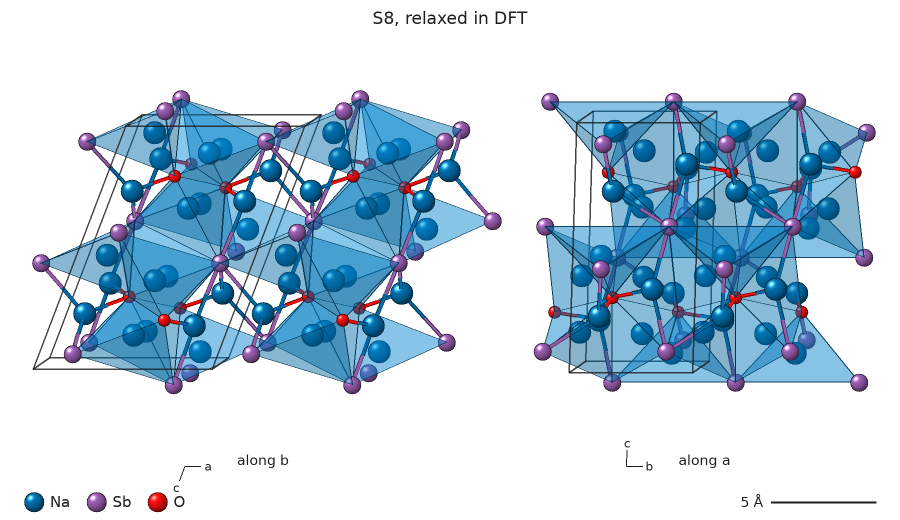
S8, relaxed in DFT, seen along b (left) and along a (right), with its conventional cell outlined. Polyhedra are drawn round Na where four to nine neighbours enclose it.

Volume 21.29 Å³/atom. Energy +3.5 meV/atom above DFT's lowest, where the learned potential had +3.2 above its own lowest of these.
On the final k-mesh, 4×3×2, the largest force is 0.019 eV/Å.
The gap is 1.35 eV, and direct.
The valence top lies at Γ, and is 88% Sb p and 9% O p. Its inverse masses along x, y and z are 0.56, 4.49 and 0.49 per electron mass.
The conduction bottom lies at Γ, and is 49% Na s, 44% Sb s and 6% O s. Its inverse masses along x, y and z are 5.71, 6.89 and 5.46 per electron mass.
The relaxation and the bands in r²SCAN+rVV10 took 24.78 CPU core-hours.
In our DFT code, on that code's own k-mesh, r²SCAN without rVV10 gives a gap of 1.37 eV and the hybrid with 17.4% exact exchange 2.08 eV. That share is 1/ε∞, with ε∞ = 5.76 from r²SCAN's linear response for this state. Adding the shift gives 2.06 eV.
The r²SCAN and hybrid runs together took 1.37 CPU core-hours.
The bands nearest the valence top, in eV from it:
Γ: -0.22 -0.18 -0.04 0.00 1.35 2.09 2.52 2.64
Z: -0.59 -0.59 -0.36 -0.36 2.60 2.60 3.21 3.21
D: -0.46 -0.46 -0.41 -0.41 2.91 2.91 2.98 2.98
B: -0.13 -0.13 -0.09 -0.09 2.17 2.17 2.45 2.45
A: -0.24 -0.24 -0.24 -0.24 2.38 2.38 2.66 2.66
E: -0.34 -0.34 -0.29 -0.29 2.86 2.86 2.88 2.88
C_2: -0.36 -0.36 -0.20 -0.20 2.38 2.38 3.15 3.15
Y_2: -0.32 -0.26 -0.21 -0.16 1.94 2.48 2.52 2.62
0.5 of the way from Γ to Z: -0.37 -0.34 -0.27 -0.18 2.35 2.43 3.06 3.09
0.5 of the way from Z to D: -0.53 -0.53 -0.38 -0.38 2.73 2.73 3.06 3.06
0.5 of the way from D to B: -0.29 -0.29 -0.20 -0.20 2.79 2.79 3.10 3.10
0.5 of the way from B to Γ: -0.24 -0.17 -0.06 -0.03 1.67 2.21 2.45 2.62
0.5 of the way from Γ to A: -0.38 -0.28 -0.13 -0.07 1.91 2.23 2.41 2.79
0.5 of the way from A to E: -0.34 -0.34 -0.21 -0.21 3.00 3.00 3.12 3.12
0.5 of the way from E to Z: -0.45 -0.45 -0.32 -0.32 2.65 2.65 3.02 3.02
0.5 of the way from Z to C_2: -0.39 -0.39 -0.33 -0.33 2.45 2.45 2.92 2.92
0.5 of the way from C_2 to Y_2: -0.35 -0.31 -0.30 -0.26 2.38 2.65 3.10 3.11
0.5 of the way from Y_2 to Γ: -0.35 -0.22 -0.21 -0.07 1.93 2.09 2.45 2.70
The density of states per eV and atom, smeared by 0.1 eV, against the energy in eV from the valence top. An orbital's share counts only what lies in the atoms' spheres. Energies with no states are left out. Columns: total, O p, Na s, Sb s, Sb p.
-8.0: 0.09 0.00 0.00 0.04 0.00
-7.8: 0.71 0.00 0.01 0.36 0.00
-7.6: 0.61 0.00 0.00 0.31 0.00
-7.4: 0.02 0.00 0.00 0.01 0.00
-2.4: 0.11 0.03 0.01 0.00 0.01
-2.2: 0.56 0.19 0.03 0.00 0.04
-2.0: 1.14 0.43 0.06 0.00 0.07
-1.8: 0.88 0.37 0.04 0.00 0.05
-1.6: 0.87 0.40 0.03 0.00 0.04
-1.4: 0.71 0.36 0.02 0.00 0.03
-1.2: 0.44 0.19 0.01 0.00 0.04
-1.0: 0.87 0.30 0.01 0.00 0.11
-0.8: 0.53 0.11 0.01 0.00 0.10
-0.6: 0.79 0.10 0.01 0.00 0.20
-0.4: 0.85 0.07 0.01 0.00 0.25
-0.2: 0.67 0.04 0.00 0.00 0.21
0.0: 0.13 0.01 0.00 0.00 0.04
1.4: 0.01 0.00 0.00 0.00 0.00
2.0: 0.04 0.00 0.00 0.00 0.00
2.2: 0.09 0.00 0.01 0.01 0.00
2.4: 0.26 0.01 0.02 0.01 0.01
2.6: 0.24 0.01 0.02 0.01 0.01
2.8: 0.28 0.01 0.02 0.01 0.01
3.0: 0.33 0.01 0.03 0.01 0.01
3.2: 0.34 0.01 0.02 0.01 0.02
3.4: 0.37 0.01 0.03 0.01 0.02
3.6: 0.42 0.01 0.03 0.01 0.03
3.8: 0.41 0.01 0.03 0.01 0.03
4.0: 0.33 0.01 0.03 0.01 0.02
4.2: 0.32 0.01 0.02 0.00 0.01
4.4: 0.39 0.01 0.03 0.00 0.02
4.6: 0.49 0.02 0.03 0.00 0.02
4.8: 0.52 0.02 0.04 0.00 0.03
5.0: 0.36 0.01 0.03 0.00 0.03
5.2: 0.44 0.02 0.03 0.00 0.03
5.4: 0.36 0.01 0.03 0.00 0.03
5.6: 0.24 0.01 0.02 0.00 0.01
5.8: 0.23 0.01 0.02 0.00 0.01
6.0: 0.30 0.01 0.02 0.00 0.01

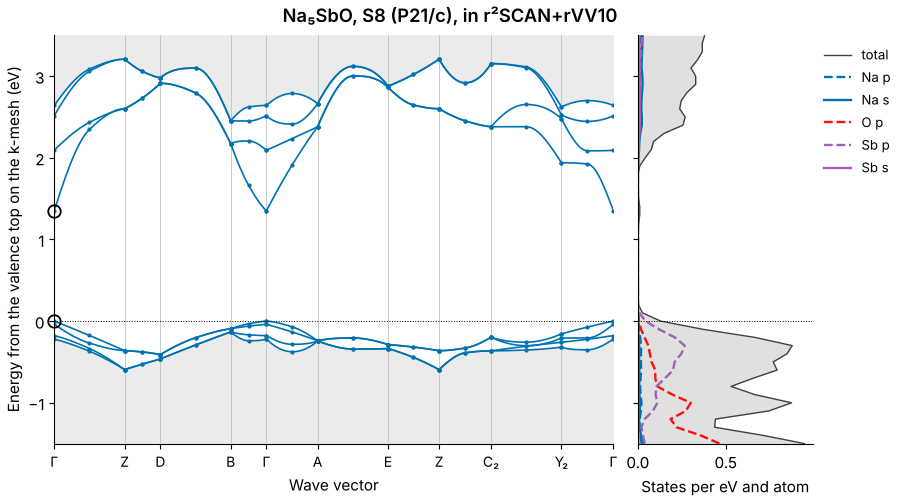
Bands and density of states of S8, in its cell of 28 atoms. The gap is 1.35 eV and direct. The valence top lies at Γ with most weight on Sb p, and the conduction bottom at Γ with most on Na s. Dots are calculated levels and lines join them in order of energy; only 8 bands round the valence top were kept, and any others lie in the grey areas. Rings mark the band edges.

S85, an ordered state, has 28 atoms in the cell that was calculated.
Relaxed:
P-1; a 8.522, b 8.723, c 8.939, α 78.2, β 75.7, γ 80.5
Na 2i 0.649 0.349 0.264
Na 2i 0.689 0.096 0.977
Na 2i 0.700 0.220 0.617
Na 2i 0.667 0.481 0.828
Na 2i 0.017 0.346 0.391
Na 2i 0.356 0.413 0.521
Na 2i 0.355 0.263 0.869
Na 2i 0.995 0.881 0.844
Na 2i 0.694 0.989 0.390
Na 1c 0.000 0.500 0.000
Na 1b 0.000 0.000 0.500
Sb 2i 0.629 0.853 0.768
Sb 2i 0.989 0.732 0.218
O 2i 0.161 0.808 0.628
O 2i 0.489 0.579 0.309
Na has 2 to 4 Sb/O at 2.21–3.51 Å.
By those neighbours, the Na polyhedra share corners and edges with one another and form a three-dimensional network. All the bonds between cations and anions together form a three-dimensional network.
Volume 22.34 Å³/atom. Energy +26.7 meV/atom above DFT's lowest, where the learned potential had +21.8 above its own lowest of these.
On the final k-mesh, 3×3×3, the largest force is 0.015 eV/Å.
The gap is 1.02 eV, and direct.
The valence top lies at Γ, and is 79% Sb p, 16% O p and 4% Na p. Its inverse masses along x, y and z are 0.02, 1.05 and 2.98 per electron mass.
The conduction bottom lies at Γ, and is 47% Na s, 40% Sb s, 6% O s and 6% Sb p. Its inverse masses along x, y and z are 6.10, 6.23 and 6.76 per electron mass.
The relaxation and the bands in r²SCAN+rVV10 took 23.4 CPU core-hours.
In our DFT code, on that code's own k-mesh, r²SCAN without rVV10 gives a gap of 1.05 eV and the hybrid with 16.4% exact exchange 1.71 eV. That share is 1/ε∞, with ε∞ = 6.11 from r²SCAN's linear response for this state. Adding the shift gives 1.68 eV.
The r²SCAN and hybrid runs together took 0.72 CPU core-hours.

S9, an ordered state of polymorph S6, has 28 atoms in the cell that was calculated.
Its relaxation, from the learned potential's structure, with the volume in Å³/atom, the pressure in GPa, the largest force in eV/Å and the energy in meV/atom above the last step's:
21.754 -0.15 0.041 +3.51
21.322 +0.40 0.044 +3.54
21.506 +0.11 0.016 +3.02
21.414 +0.19 0.021 +2.85
21.268 +0.24 0.064 +2.52
21.144 +0.26 0.112 +2.17
21.028 +0.24 0.174 +1.92
21.079 +0.19 0.136 +1.24
21.117 +0.06 0.092 +0.43
21.210 +0.12 0.092 +0.26
21.145 +0.11 0.026 0.00
Relaxed:
P21/c; a 8.572, b 6.256, c 11.823, α 90.0, β 110.9, γ 90.0
Na 4e 0.008 0.491 0.114
Na 4e 0.700 0.751 0.605
Na 4e 0.651 0.989 0.387
Na 4e 0.991 0.508 0.385
Na 4e 0.652 0.507 0.389
Sb 4e 0.700 0.251 0.663
O 4e 0.140 0.249 0.023
Na has 4 Sb/O at 2.28–3.75 Å.
By those neighbours, the Na polyhedra share corners, edges and faces with one another and form a three-dimensional network. All the bonds between cations and anions together form a three-dimensional network.

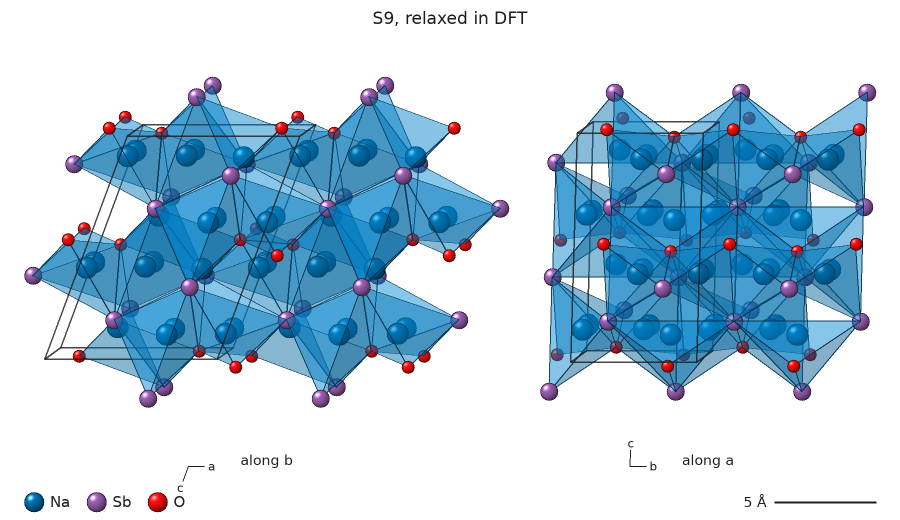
S9, relaxed in DFT, seen along b (left) and along a (right), with its conventional cell outlined. Polyhedra are drawn round Na.

Volume 21.15 Å³/atom. Energy +3.7 meV/atom above DFT's lowest, where the learned potential had +3.5 above its own lowest of these.
On the final k-mesh, 4×3×2, the largest force is 0.029 eV/Å.
The gap is 1.33 eV, and direct.
The valence top lies at Γ, and is 76% Sb p and 20% O p. Its inverse masses along x, y and z are 1.36, 0.44 and 3.92 per electron mass.
The conduction bottom lies at Γ, and is 49% Na s, 44% Sb s and 5% O s. Its inverse masses along x, y and z are 5.64, 6.24 and 5.92 per electron mass.
The relaxation and the bands in r²SCAN+rVV10 took 39.02 CPU core-hours.
In our DFT code, on that code's own k-mesh, r²SCAN without rVV10 gives a gap of 1.34 eV and the hybrid with 17.3% exact exchange 2.06 eV. That share is 1/ε∞, with ε∞ = 5.78 from r²SCAN's linear response for S1, since this one's own ε∞ wasn't calculated. Adding the shift gives 2.04 eV.
The r²SCAN and hybrid runs together took 1.16 CPU core-hours.
The bands nearest the valence top, in eV from it:
Γ: -0.67 -0.62 -0.58 -0.48 -0.36 -0.16 -0.15 0.00 1.33 1.93 2.42 2.57 2.97 3.21 4.04 4.10
Z: -0.68 -0.68 -0.62 -0.62 -0.45 -0.45 -0.34 -0.34 2.77 2.77 3.13 3.13 3.26 3.26 3.53 3.53
D: -0.58 -0.58 -0.58 -0.58 -0.37 -0.37 -0.37 -0.37 3.04 3.04 3.04 3.04 3.52 3.52 3.52 3.52
B: -0.76 -0.76 -0.66 -0.66 -0.31 -0.31 -0.19 -0.19 2.21 2.21 2.35 2.35 3.60 3.60 4.07 4.07
A: -0.68 -0.68 -0.48 -0.48 -0.40 -0.40 -0.24 -0.24 2.39 2.39 2.63 2.63 3.46 3.46 3.83 3.83
E: -0.64 -0.64 -0.64 -0.64 -0.31 -0.31 -0.31 -0.31 3.02 3.02 3.02 3.02 3.89 3.89 3.90 3.90
C_2: -0.63 -0.63 -0.40 -0.40 -0.37 -0.37 -0.20 -0.20 2.49 2.49 3.20 3.20 3.41 3.41 3.64 3.64
Y_2: -0.73 -0.66 -0.54 -0.50 -0.46 -0.30 -0.14 -0.14 2.14 2.44 2.44 2.56 3.14 3.19 3.74 3.84
0.5 of the way from Γ to Z: -0.84 -0.65 -0.59 -0.52 -0.43 -0.35 -0.26 -0.15 2.25 2.52 2.78 2.84 2.88 3.36 3.61 3.75
0.5 of the way from Z to D: -0.62 -0.62 -0.61 -0.61 -0.42 -0.42 -0.34 -0.34 2.99 2.99 3.00 3.00 3.35 3.35 3.50 3.50
0.5 of the way from D to B: -0.78 -0.78 -0.57 -0.57 -0.34 -0.34 -0.20 -0.20 2.67 2.67 2.98 2.98 3.42 3.42 3.64 3.64
0.5 of the way from B to Γ: -0.73 -0.69 -0.57 -0.46 -0.37 -0.28 -0.20 -0.12 1.69 2.08 2.42 2.53 3.14 3.46 3.87 4.12
0.5 of the way from Γ to A: -0.73 -0.62 -0.58 -0.49 -0.44 -0.39 -0.23 -0.07 1.89 2.16 2.34 2.74 3.00 3.54 3.82 4.20
0.5 of the way from A to E: -0.85 -0.85 -0.48 -0.48 -0.34 -0.34 -0.22 -0.22 2.97 2.97 3.13 3.13 3.43 3.43 3.56 3.56
0.5 of the way from E to Z: -0.72 -0.72 -0.54 -0.54 -0.43 -0.43 -0.31 -0.31 2.84 2.84 3.05 3.05 3.60 3.60 3.63 3.63
0.5 of the way from Z to C_2: -0.65 -0.65 -0.43 -0.43 -0.38 -0.38 -0.32 -0.32 2.59 2.59 2.90 2.90 3.55 3.55 3.85 3.85
0.5 of the way from C_2 to Y_2: -0.67 -0.61 -0.49 -0.36 -0.36 -0.31 -0.30 -0.22 2.48 2.68 3.01 3.09 3.15 3.39 3.45 3.61
0.5 of the way from Y_2 to Γ: -0.71 -0.59 -0.56 -0.53 -0.51 -0.28 -0.23 -0.11 1.92 2.08 2.38 2.69 2.74 3.44 3.71 4.13
The density of states per eV and atom, smeared by 0.1 eV, against the energy in eV from the valence top. An orbital's share counts only what lies in the atoms' spheres. Energies with no states are left out. Columns: total, O p, Na s, Sb s, Sb p.
-8.0: 0.13 0.00 0.00 0.07 0.00
-7.8: 0.78 0.00 0.01 0.40 0.00
-7.6: 0.49 0.00 0.00 0.25 0.00
-7.4: 0.01 0.00 0.00 0.01 0.00
-2.4: 0.09 0.02 0.01 0.00 0.01
-2.2: 0.54 0.16 0.03 0.00 0.05
-2.0: 1.09 0.38 0.06 0.00 0.08
-1.8: 0.87 0.36 0.04 0.00 0.05
-1.6: 0.93 0.43 0.03 0.00 0.04
-1.4: 0.83 0.43 0.02 0.00 0.03
-1.2: 0.40 0.16 0.01 0.00 0.04
-1.0: 0.79 0.27 0.01 0.00 0.10
-0.8: 0.56 0.13 0.01 0.00 0.11
-0.6: 0.81 0.12 0.01 0.00 0.20
-0.4: 0.92 0.08 0.01 0.00 0.26
-0.2: 0.64 0.04 0.00 0.00 0.20
0.0: 0.09 0.01 0.00 0.00 0.03
1.2: 0.01 0.00 0.00 0.00 0.00
1.4: 0.01 0.00 0.00 0.00 0.00
1.8: 0.01 0.00 0.00 0.00 0.00
2.0: 0.02 0.00 0.00 0.00 0.00
2.2: 0.12 0.00 0.01 0.01 0.01
2.4: 0.18 0.01 0.02 0.01 0.01
2.6: 0.27 0.01 0.02 0.01 0.01
2.8: 0.30 0.01 0.02 0.01 0.01
3.0: 0.47 0.01 0.04 0.01 0.02
3.2: 0.40 0.01 0.03 0.01 0.02
3.4: 0.30 0.01 0.02 0.00 0.02
3.6: 0.36 0.01 0.02 0.00 0.02
3.8: 0.38 0.01 0.02 0.00 0.02
4.0: 0.34 0.01 0.02 0.01 0.02
4.2: 0.43 0.01 0.03 0.00 0.02
4.4: 0.42 0.02 0.03 0.00 0.02
4.6: 0.19 0.01 0.01 0.00 0.01
4.8: 0.40 0.01 0.03 0.00 0.03
5.0: 0.45 0.01 0.04 0.00 0.03
5.2: 0.37 0.01 0.03 0.00 0.02
5.4: 0.34 0.01 0.02 0.00 0.03
5.6: 0.28 0.01 0.02 0.00 0.02
5.8: 0.27 0.01 0.02 0.00 0.01
6.0: 0.41 0.01 0.03 0.01 0.01
6.2: 0.52 0.01 0.03 0.01 0.01
6.4: 0.36 0.01 0.03 0.00 0.01
6.6: 0.55 0.01 0.04 0.01 0.01
6.8: 0.53 0.01 0.03 0.01 0.01
7.0: 0.55 0.01 0.04 0.01 0.02
7.2: 0.39 0.01 0.03 0.00 0.02
7.4: 0.34 0.01 0.01 0.00 0.01
7.6: 0.34 0.01 0.02 0.00 0.02
7.8: 0.54 0.01 0.04 0.00 0.03
8.0: 0.49 0.01 0.03 0.01 0.03
8.2: 0.54 0.01 0.03 0.00 0.03

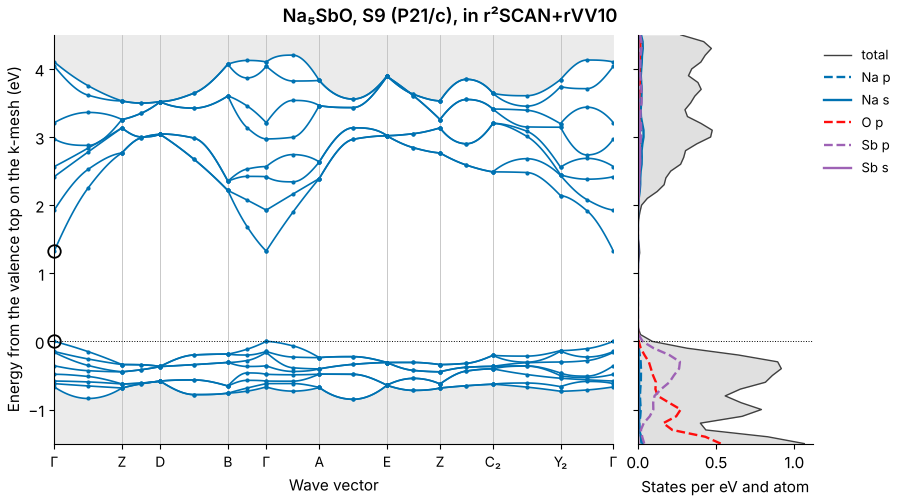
Bands and density of states of S9, in its cell of 28 atoms. The gap is 1.33 eV and direct. The valence top lies at Γ with most weight on Sb p, and the conduction bottom at Γ with most on Na s. Dots are calculated levels and lines join them in order of energy; only 16 bands round the valence top were kept, and any others lie in the grey areas. Rings mark the band edges.
